# The electronic structure of Ba2AuF7, state by state

The nominal charges in Ba2AuF7 are Ba +2, Au +3 and F -1. A search with a learned interatomic potential found its low states, of which a few were chosen to stand for the rest. The states were relaxed in DFT (VASP 6.6.1, r²SCAN+rVV10, PAW, a cutoff of 600 eV, no spin-orbit coupling and no U), keeping their symmetry. They were picked by the potential's energies, as the lowest states of the close polymorphs and of some unlike ones, so some low states are left out. The relaxations used a coarser k-mesh than the final energies and bands. Spins started parallel, so other magnetic orders weren't tried here. A structure is given by its space group, its conventional cell in Å and degrees, and one atom of each site, with its Wyckoff position and fractional coordinates. Wave vectors and meshes refer to the primitive cell that was calculated, which isn't always the one printed. An atom's neighbours are those within 1.2 times the distance of its nearest, with each distance scaled by the two atoms' covalent radii, and any within the sum of those radii.

S1, an ordered state, has 20 atoms in the cell that was calculated.
Its relaxation, from the learned potential's structure, with the volume in Å³/atom, the pressure in GPa, the largest force in eV/Å and the energy in meV/atom above the last step's:
16.228 +1.14 0.431 +1.66
15.904 +1.91 0.397 +2.32
16.275 -0.23 0.029 +0.13
16.197 +0.04 0.027 +0.03
16.206 +0.01 0.002 0.00
Relaxed:
C2/m; a 18.418, b 5.420, c 6.593, α 90.0, β 100.0, γ 90.0
Ba 4i 0.421 0.000 0.219
Ba 4i 0.420 0.500 0.705
Au 4i 0.255 0.000 0.755
F 4i 0.060 0.000 0.676
F 4g 0.000 0.750 0.000
F 4i 0.437 0.000 0.617
F 8j 0.319 0.246 0.906
F 8j 0.309 0.253 0.394
Ba has 10 F at 2.59–2.95 Å; Au has 4 F at 1.93–1.94 Å.
By those neighbours, the Ba polyhedra share corners, edges and faces with one another and form sheets; no two Au share an anion. All the bonds between cations and anions together form a three-dimensional network.

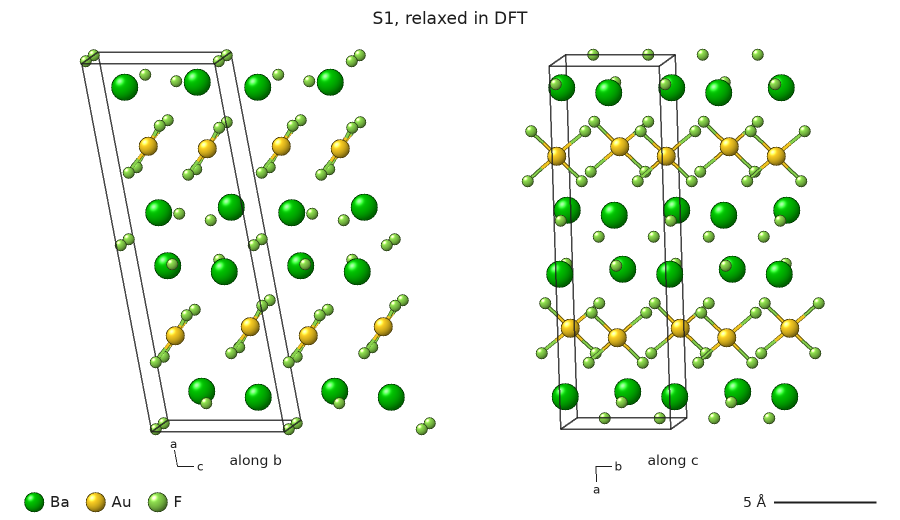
S1, relaxed in DFT, seen along b (left) and along c (right), with its conventional cell outlined. The bonds of Ba are left out.

Volume 16.21 Å³/atom. Energy 0.0 meV/atom above DFT's lowest, where the learned potential had 0.0 above its own lowest of these.
On the final k-mesh, 5×4×3, the largest force is 0.006 eV/Å.
The gap is 2.19 eV, and the smallest direct one 2.49 eV.
The valence top lies at M_2, and is 98% F p. Its inverse masses along x, y and z are 0.00, 0.68 and 0.04 per electron mass.
The conduction bottom lies at C, and is 57% Au d and 39% F p. Its inverse masses along x, y and z are 0.08, 0.58 and 0.14 per electron mass.
The relaxation and the bands in r²SCAN+rVV10 took 5.97 CPU core-hours.
In our DFT code, on that code's own k-mesh, r²SCAN without rVV10 gives a gap of 2.31 eV and the hybrid with 38.0% exact exchange 6.36 eV. That share is 1/ε∞, with ε∞ = 2.63 from r²SCAN's linear response for this state. Adding the shift gives 6.23 eV.
The r²SCAN and hybrid runs together took 0.57 CPU core-hours.
The bands nearest the valence top, in eV from it:
Γ: -0.82 -0.80 -0.78 -0.73 -0.73 -0.63 -0.27 -0.02 2.50 2.50 5.51 7.78 8.15 8.29 8.31 8.56
C: -0.87 -0.80 -0.79 -0.75 -0.71 -0.56 -0.44 -0.39 2.19 2.21 6.75 6.99 8.51 8.70 8.81 9.00
C_2: -0.87 -0.80 -0.79 -0.75 -0.71 -0.56 -0.44 -0.39 2.19 2.21 6.75 6.99 8.51 8.70 8.81 9.00
Y_2: -0.85 -0.83 -0.80 -0.77 -0.72 -0.60 -0.26 -0.02 2.49 2.51 5.75 7.44 7.94 8.15 8.28 8.46
M_2: -0.78 -0.77 -0.76 -0.69 -0.64 -0.56 -0.35 0.00 2.49 2.50 6.38 6.52 8.47 8.54 8.74 8.84
D: -0.78 -0.77 -0.68 -0.58 -0.55 -0.52 -0.43 -0.41 2.23 2.23 7.12 7.15 8.19 8.23 8.73 8.80
D_2: -0.78 -0.77 -0.68 -0.58 -0.55 -0.52 -0.43 -0.41 2.23 2.23 7.12 7.15 8.19 8.23 8.73 8.80
A: -0.78 -0.77 -0.76 -0.71 -0.63 -0.55 -0.35 0.00 2.50 2.50 6.33 6.49 8.56 8.80 8.82 8.83
L_2: -0.78 -0.76 -0.71 -0.57 -0.54 -0.53 -0.43 -0.41 2.23 2.24 7.14 7.15 8.18 8.21 8.67 8.84
V_2: -0.85 -0.83 -0.79 -0.77 -0.71 -0.56 -0.42 -0.41 2.19 2.19 6.87 6.88 8.53 8.61 8.94 8.99
0.1 of the way from Γ to C: -0.82 -0.81 -0.78 -0.73 -0.72 -0.62 -0.28 -0.03 2.49 2.50 5.54 7.78 8.16 8.31 8.32 8.57
0.2 of the way from Γ to C: -0.87 -0.82 -0.78 -0.72 -0.70 -0.61 -0.28 -0.08 2.46 2.47 5.61 7.78 8.17 8.33 8.37 8.60
0.3 of the way from Γ to C: -0.90 -0.82 -0.79 -0.71 -0.68 -0.60 -0.29 -0.15 2.42 2.43 5.72 7.76 8.19 8.35 8.47 8.65
0.4 of the way from Γ to C: -0.89 -0.81 -0.79 -0.72 -0.63 -0.59 -0.30 -0.24 2.38 2.38 5.86 7.70 8.22 8.38 8.58 8.73
0.5 of the way from Γ to C: -0.90 -0.81 -0.79 -0.73 -0.59 -0.58 -0.35 -0.32 2.32 2.33 6.03 7.60 8.27 8.43 8.70 8.81
0.6 of the way from Γ to C: -0.89 -0.80 -0.78 -0.75 -0.57 -0.54 -0.46 -0.34 2.27 2.27 6.21 7.46 8.32 8.48 8.82 8.89
0.7 of the way from Γ to C: -0.87 -0.79 -0.78 -0.76 -0.58 -0.56 -0.50 -0.35 2.23 2.23 6.41 7.29 8.38 8.54 8.92 8.97
0.8 of the way from Γ to C: -0.86 -0.79 -0.79 -0.76 -0.68 -0.56 -0.46 -0.38 2.20 2.21 6.61 7.12 8.44 8.60 8.95 9.01
0.9 of the way from Γ to C: -0.86 -0.84 -0.79 -0.75 -0.72 -0.56 -0.43 -0.40 2.18 2.20 6.81 6.94 8.49 8.65 8.89 9.02
0.1 of the way from C_2 to Y_2: -0.89 -0.80 -0.78 -0.75 -0.64 -0.56 -0.47 -0.37 2.20 2.23 6.60 7.13 8.48 8.71 8.75 8.96
0.2 of the way from C_2 to Y_2: -0.91 -0.80 -0.80 -0.74 -0.57 -0.54 -0.50 -0.35 2.23 2.26 6.45 7.26 8.40 8.69 8.69 8.92
0.3 of the way from C_2 to Y_2: -0.90 -0.82 -0.80 -0.74 -0.58 -0.53 -0.44 -0.33 2.26 2.29 6.31 7.36 8.30 8.62 8.64 8.86
0.4 of the way from C_2 to Y_2: -0.90 -0.84 -0.80 -0.74 -0.60 -0.55 -0.34 -0.31 2.31 2.34 6.17 7.44 8.18 8.55 8.57 8.79
0.5 of the way from C_2 to Y_2: -0.89 -0.85 -0.80 -0.74 -0.63 -0.57 -0.30 -0.26 2.35 2.38 6.05 7.50 8.05 8.47 8.49 8.70
0.6 of the way from C_2 to Y_2: -0.88 -0.86 -0.80 -0.75 -0.66 -0.57 -0.28 -0.17 2.40 2.42 5.95 7.53 7.96 8.39 8.42 8.62
0.7 of the way from C_2 to Y_2: -0.88 -0.87 -0.80 -0.76 -0.69 -0.58 -0.27 -0.11 2.44 2.46 5.86 7.52 7.91 8.31 8.36 8.55
0.8 of the way from C_2 to Y_2: -0.88 -0.86 -0.80 -0.77 -0.71 -0.59 -0.27 -0.06 2.47 2.49 5.80 7.49 7.91 8.24 8.31 8.50
0.9 of the way from C_2 to Y_2: -0.86 -0.84 -0.80 -0.77 -0.72 -0.60 -0.26 -0.03 2.49 2.51 5.76 7.45 7.93 8.18 8.29 8.47
0.1 of the way from Y_2 to Γ: -0.85 -0.82 -0.80 -0.77 -0.72 -0.60 -0.26 -0.02 2.49 2.51 5.74 7.45 7.95 8.15 8.28 8.45
0.2 of the way from Y_2 to Γ: -0.85 -0.81 -0.80 -0.77 -0.72 -0.60 -0.26 -0.02 2.49 2.51 5.72 7.48 7.96 8.16 8.29 8.45
0.3 of the way from Y_2 to Γ: -0.85 -0.80 -0.80 -0.77 -0.73 -0.60 -0.26 -0.02 2.50 2.51 5.69 7.52 7.98 8.17 8.30 8.45
0.4 of the way from Y_2 to Γ: -0.85 -0.80 -0.80 -0.77 -0.73 -0.60 -0.27 -0.02 2.50 2.51 5.66 7.57 8.01 8.19 8.31 8.45
0.5 of the way from Y_2 to Γ: -0.85 -0.80 -0.79 -0.76 -0.73 -0.61 -0.27 -0.02 2.50 2.51 5.62 7.62 8.04 8.20 8.32 8.45
0.6 of the way from Y_2 to Γ: -0.84 -0.80 -0.79 -0.75 -0.73 -0.61 -0.27 -0.02 2.50 2.51 5.59 7.67 8.07 8.22 8.33 8.46
0.7 of the way from Y_2 to Γ: -0.83 -0.80 -0.79 -0.74 -0.73 -0.62 -0.27 -0.02 2.50 2.51 5.56 7.71 8.11 8.25 8.33 8.48
0.8 of the way from Y_2 to Γ: -0.82 -0.80 -0.79 -0.73 -0.73 -0.62 -0.27 -0.02 2.50 2.51 5.53 7.75 8.13 8.27 8.33 8.51
0.9 of the way from Y_2 to Γ: -0.82 -0.80 -0.78 -0.73 -0.73 -0.63 -0.27 -0.02 2.50 2.50 5.52 7.77 8.15 8.28 8.32 8.54
0.1 of the way from Γ to M_2: -0.81 -0.80 -0.78 -0.73 -0.73 -0.63 -0.28 -0.02 2.50 2.50 5.53 7.75 8.16 8.25 8.35 8.55
0.2 of the way from Γ to M_2: -0.81 -0.80 -0.76 -0.73 -0.72 -0.61 -0.30 -0.02 2.50 2.50 5.56 7.68 8.16 8.21 8.40 8.57
0.3 of the way from Γ to M_2: -0.80 -0.78 -0.75 -0.73 -0.69 -0.60 -0.33 -0.01 2.50 2.50 5.62 7.56 8.18 8.20 8.45 8.61
0.4 of the way from Γ to M_2: -0.80 -0.76 -0.74 -0.73 -0.65 -0.57 -0.37 -0.01 2.50 2.50 5.69 7.42 8.20 8.22 8.51 8.66
0.5 of the way from Γ to M_2: -0.79 -0.77 -0.74 -0.68 -0.63 -0.53 -0.42 -0.01 2.50 2.50 5.79 7.26 8.24 8.25 8.58 8.72
0.6 of the way from Γ to M_2: -0.79 -0.78 -0.75 -0.65 -0.62 -0.50 -0.44 -0.01 2.50 2.50 5.90 7.10 8.29 8.30 8.65 8.79
0.7 of the way from Γ to M_2: -0.80 -0.79 -0.76 -0.63 -0.61 -0.54 -0.41 0.00 2.50 2.50 6.02 6.93 8.35 8.36 8.73 8.86
0.8 of the way from Γ to M_2: -0.81 -0.78 -0.76 -0.63 -0.61 -0.57 -0.38 0.00 2.50 2.50 6.15 6.77 8.41 8.42 8.79 8.89
0.9 of the way from Γ to M_2: -0.79 -0.78 -0.77 -0.66 -0.64 -0.56 -0.35 0.00 2.49 2.50 6.29 6.62 8.46 8.50 8.79 8.83
0.1 of the way from M_2 to D: -0.80 -0.78 -0.76 -0.69 -0.64 -0.55 -0.35 -0.01 2.49 2.50 6.39 6.53 8.48 8.55 8.73 8.86
0.2 of the way from M_2 to D: -0.83 -0.80 -0.76 -0.67 -0.63 -0.54 -0.35 -0.03 2.47 2.48 6.43 6.56 8.50 8.59 8.72 8.92
0.3 of the way from M_2 to D: -0.85 -0.82 -0.77 -0.66 -0.63 -0.53 -0.36 -0.07 2.44 2.45 6.49 6.62 8.53 8.64 8.71 8.97
0.4 of the way from M_2 to D: -0.85 -0.82 -0.78 -0.66 -0.62 -0.52 -0.37 -0.12 2.41 2.41 6.56 6.70 8.56 8.69 8.71 8.99
0.5 of the way from M_2 to D: -0.82 -0.80 -0.79 -0.66 -0.61 -0.51 -0.38 -0.17 2.37 2.37 6.65 6.79 8.59 8.65 8.72 8.95
0.6 of the way from M_2 to D: -0.82 -0.79 -0.75 -0.66 -0.60 -0.49 -0.40 -0.23 2.33 2.33 6.75 6.88 8.58 8.58 8.71 8.89
0.7 of the way from M_2 to D: -0.80 -0.78 -0.69 -0.67 -0.60 -0.48 -0.42 -0.28 2.30 2.30 6.86 6.98 8.48 8.49 8.76 8.84
0.8 of the way from M_2 to D: -0.79 -0.78 -0.68 -0.64 -0.59 -0.46 -0.45 -0.33 2.27 2.27 6.96 7.06 8.37 8.38 8.79 8.82
0.9 of the way from M_2 to D: -0.78 -0.77 -0.68 -0.59 -0.58 -0.48 -0.45 -0.38 2.24 2.25 7.05 7.12 8.27 8.29 8.76 8.85
0.1 of the way from D_2 to A: -0.77 -0.76 -0.69 -0.58 -0.56 -0.51 -0.45 -0.39 2.23 2.23 7.12 7.16 8.16 8.22 8.72 8.73
0.2 of the way from D_2 to A: -0.77 -0.76 -0.69 -0.61 -0.58 -0.47 -0.47 -0.35 2.25 2.25 7.04 7.13 8.20 8.25 8.67 8.72
0.3 of the way from D_2 to A: -0.77 -0.77 -0.69 -0.66 -0.59 -0.49 -0.44 -0.30 2.27 2.28 6.93 7.05 8.29 8.31 8.63 8.74
0.4 of the way from D_2 to A: -0.81 -0.77 -0.72 -0.68 -0.59 -0.50 -0.42 -0.25 2.31 2.31 6.81 6.95 8.38 8.40 8.63 8.78
0.5 of the way from D_2 to A: -0.86 -0.77 -0.77 -0.67 -0.60 -0.51 -0.40 -0.19 2.35 2.35 6.68 6.83 8.46 8.48 8.69 8.84
0.6 of the way from D_2 to A: -0.85 -0.81 -0.76 -0.67 -0.61 -0.52 -0.38 -0.13 2.40 2.40 6.57 6.72 8.51 8.53 8.81 8.90
0.7 of the way from D_2 to A: -0.85 -0.83 -0.76 -0.68 -0.61 -0.53 -0.36 -0.08 2.44 2.44 6.47 6.63 8.53 8.61 8.91 8.96
0.8 of the way from D_2 to A: -0.83 -0.81 -0.76 -0.68 -0.62 -0.54 -0.36 -0.04 2.47 2.47 6.39 6.56 8.54 8.68 8.87 8.94
0.9 of the way from D_2 to A: -0.80 -0.79 -0.76 -0.70 -0.63 -0.55 -0.35 -0.01 2.49 2.49 6.34 6.51 8.56 8.75 8.82 8.90
0.1 of the way from A to Γ: -0.78 -0.77 -0.77 -0.68 -0.63 -0.55 -0.36 0.00 2.50 2.50 6.24 6.59 8.53 8.75 8.83 8.85
0.2 of the way from A to Γ: -0.78 -0.77 -0.77 -0.64 -0.61 -0.57 -0.38 0.00 2.50 2.50 6.11 6.75 8.47 8.67 8.78 8.90
0.3 of the way from A to Γ: -0.78 -0.77 -0.76 -0.64 -0.59 -0.55 -0.41 0.00 2.50 2.50 5.98 6.91 8.40 8.58 8.70 8.86
0.4 of the way from A to Γ: -0.79 -0.76 -0.76 -0.64 -0.62 -0.50 -0.45 -0.01 2.50 2.50 5.87 7.08 8.34 8.49 8.61 8.81
0.5 of the way from A to Γ: -0.79 -0.76 -0.75 -0.67 -0.64 -0.52 -0.42 -0.01 2.50 2.50 5.76 7.24 8.29 8.41 8.54 8.75
0.6 of the way from A to Γ: -0.79 -0.75 -0.74 -0.71 -0.65 -0.58 -0.37 -0.01 2.50 2.50 5.68 7.40 8.24 8.35 8.47 8.69
0.7 of the way from A to Γ: -0.80 -0.77 -0.75 -0.74 -0.68 -0.61 -0.33 -0.01 2.50 2.50 5.61 7.55 8.20 8.30 8.41 8.64
0.8 of the way from A to Γ: -0.80 -0.79 -0.77 -0.73 -0.71 -0.62 -0.30 -0.02 2.50 2.50 5.56 7.67 8.18 8.27 8.37 8.60
0.9 of the way from A to Γ: -0.81 -0.80 -0.78 -0.73 -0.73 -0.63 -0.28 -0.02 2.50 2.50 5.53 7.75 8.16 8.28 8.34 8.57
0.1 of the way from L_2 to Γ: -0.79 -0.76 -0.69 -0.59 -0.57 -0.50 -0.45 -0.39 2.23 2.24 7.06 7.17 8.20 8.26 8.68 8.84
0.2 of the way from L_2 to Γ: -0.81 -0.75 -0.66 -0.65 -0.57 -0.48 -0.48 -0.35 2.25 2.26 6.87 7.19 8.26 8.36 8.72 8.78
0.3 of the way from L_2 to Γ: -0.83 -0.75 -0.71 -0.63 -0.58 -0.51 -0.48 -0.31 2.28 2.28 6.64 7.23 8.34 8.45 8.68 8.79
0.4 of the way from L_2 to Γ: -0.86 -0.76 -0.74 -0.61 -0.56 -0.54 -0.49 -0.26 2.31 2.32 6.40 7.29 8.40 8.51 8.63 8.82
0.5 of the way from L_2 to Γ: -0.88 -0.79 -0.73 -0.61 -0.58 -0.54 -0.47 -0.21 2.35 2.35 6.16 7.37 8.38 8.51 8.66 8.77
0.6 of the way from L_2 to Γ: -0.88 -0.80 -0.73 -0.63 -0.62 -0.56 -0.41 -0.16 2.40 2.40 5.95 7.47 8.31 8.45 8.66 8.71
0.7 of the way from L_2 to Γ: -0.88 -0.80 -0.74 -0.67 -0.67 -0.59 -0.35 -0.11 2.44 2.44 5.77 7.58 8.24 8.37 8.54 8.69
0.8 of the way from L_2 to Γ: -0.86 -0.80 -0.76 -0.71 -0.70 -0.61 -0.31 -0.06 2.47 2.48 5.63 7.68 8.19 8.30 8.44 8.63
0.9 of the way from L_2 to Γ: -0.82 -0.80 -0.78 -0.73 -0.72 -0.62 -0.28 -0.03 2.49 2.50 5.54 7.75 8.16 8.27 8.36 8.57
0.1 of the way from Γ to V_2: -0.82 -0.81 -0.78 -0.73 -0.72 -0.62 -0.28 -0.03 2.49 2.50 5.54 7.78 8.16 8.30 8.32 8.56
0.2 of the way from Γ to V_2: -0.86 -0.82 -0.78 -0.72 -0.71 -0.61 -0.28 -0.07 2.47 2.48 5.60 7.77 8.16 8.32 8.37 8.57
0.3 of the way from Γ to V_2: -0.90 -0.82 -0.79 -0.71 -0.68 -0.60 -0.29 -0.13 2.43 2.44 5.70 7.75 8.17 8.34 8.45 8.60
0.4 of the way from Γ to V_2: -0.90 -0.82 -0.80 -0.72 -0.65 -0.59 -0.30 -0.21 2.39 2.40 5.82 7.70 8.20 8.37 8.54 8.66
0.5 of the way from Γ to V_2: -0.89 -0.82 -0.80 -0.72 -0.61 -0.58 -0.31 -0.30 2.34 2.35 5.98 7.62 8.24 8.42 8.63 8.75
0.6 of the way from Γ to V_2: -0.89 -0.82 -0.79 -0.72 -0.57 -0.56 -0.40 -0.33 2.29 2.30 6.15 7.50 8.30 8.47 8.71 8.85
0.7 of the way from Γ to V_2: -0.88 -0.82 -0.78 -0.73 -0.57 -0.52 -0.51 -0.34 2.25 2.26 6.33 7.36 8.38 8.52 8.80 8.93
0.8 of the way from Γ to V_2: -0.88 -0.82 -0.78 -0.73 -0.62 -0.56 -0.48 -0.36 2.22 2.22 6.51 7.21 8.45 8.57 8.87 8.99
0.9 of the way from Γ to V_2: -0.88 -0.82 -0.77 -0.75 -0.70 -0.56 -0.45 -0.39 2.20 2.20 6.69 7.04 8.50 8.60 8.92 9.00
The density of states per eV and atom, smeared by 0.1 eV, against the energy in eV from the valence top. An orbital's share counts only what lies in the atoms' spheres. Energies with no states are left out. Columns: total, F p, Ba d, Ba f, Au p, Au d.
-7.0: 0.03 0.01 0.00 0.00 0.00 0.01
-6.8: 0.53 0.24 0.00 0.00 0.00 0.23
-6.6: 0.42 0.19 0.00 0.00 0.00 0.18
-6.4: 0.09 0.05 0.00 0.00 0.00 0.02
-6.2: 0.46 0.25 0.00 0.00 0.00 0.10
-6.0: 0.42 0.23 0.00 0.00 0.00 0.09
-5.8: 0.19 0.08 0.00 0.00 0.00 0.07
-5.6: 0.66 0.23 0.00 0.00 0.00 0.29
-5.4: 0.21 0.07 0.00 0.00 0.00 0.10
-5.2: 0.01 0.00 0.00 0.00 0.00 0.00
-5.0: 0.20 0.08 0.00 0.00 0.00 0.08
-4.8: 0.67 0.26 0.00 0.00 0.00 0.27
-4.6: 0.53 0.21 0.00 0.00 0.00 0.21
-4.4: 0.51 0.25 0.00 0.00 0.01 0.15
-4.2: 0.60 0.38 0.00 0.00 0.03 0.08
-4.0: 0.83 0.60 0.00 0.00 0.05 0.04
-3.8: 0.66 0.50 0.00 0.00 0.04 0.01
-3.6: 0.34 0.24 0.00 0.00 0.01 0.02
-3.4: 0.32 0.22 0.00 0.00 0.00 0.02
-3.2: 0.66 0.49 0.00 0.00 0.00 0.02
-3.0: 1.23 0.95 0.00 0.00 0.00 0.03
-2.8: 0.92 0.71 0.00 0.00 0.00 0.03
-2.6: 0.68 0.54 0.00 0.00 0.00 0.01
-2.4: 0.49 0.41 0.00 0.00 0.00 0.00
-2.2: 0.34 0.27 0.00 0.00 0.00 0.02
-2.0: 0.36 0.14 0.00 0.00 0.00 0.13
-1.8: 0.96 0.42 0.01 0.00 0.00 0.29
-1.6: 1.07 0.62 0.01 0.00 0.00 0.16
-1.4: 1.25 0.80 0.01 0.00 0.00 0.16
-1.2: 2.30 1.41 0.01 0.00 0.00 0.44
-1.0: 2.55 1.60 0.01 0.00 0.00 0.49
-0.8: 2.03 1.41 0.01 0.00 0.00 0.24
-0.6: 1.39 1.05 0.00 0.00 0.00 0.07
-0.4: 0.69 0.54 0.00 0.00 0.00 0.01
-0.2: 0.27 0.22 0.00 0.00 0.00 0.00
0.0: 0.13 0.11 0.00 0.00 0.00 0.00
0.2: 0.01 0.01 0.00 0.00 0.00 0.00
2.0: 0.02 0.01 0.00 0.00 0.00 0.01
2.2: 0.34 0.13 0.00 0.00 0.00 0.18
2.4: 0.50 0.20 0.00 0.00 0.00 0.26
2.6: 0.14 0.06 0.00 0.00 0.00 0.07
5.6: 0.02 0.00 0.00 0.00 0.00 0.00
5.8: 0.07 0.01 0.00 0.00 0.00 0.01
6.0: 0.09 0.01 0.00 0.00 0.00 0.01
6.2: 0.05 0.01 0.00 0.00 0.00 0.00
6.4: 0.06 0.01 0.00 0.00 0.00 0.00
6.6: 0.16 0.03 0.00 0.00 0.00 0.01
6.8: 0.08 0.01 0.00 0.00 0.00 0.01
7.0: 0.08 0.02 0.00 0.00 0.00 0.01
7.2: 0.22 0.04 0.01 0.00 0.00 0.01
7.4: 0.11 0.02 0.00 0.00 0.00 0.01
7.6: 0.05 0.01 0.00 0.00 0.00 0.00
7.8: 0.02 0.00 0.00 0.00 0.00 0.00
8.0: 0.07 0.01 0.01 0.00 0.00 0.00
8.2: 0.28 0.03 0.04 0.00 0.01 0.00
8.4: 0.47 0.05 0.06 0.00 0.03 0.00
8.6: 0.51 0.05 0.09 0.00 0.02 0.00
8.8: 0.76 0.06 0.15 0.01 0.02 0.00
9.0: 0.76 0.05 0.16 0.01 0.01 0.00
9.2: 0.66 0.05 0.14 0.01 0.01 0.00
9.4: 0.66 0.05 0.14 0.01 0.01 0.00
9.6: 0.70 0.06 0.16 0.01 0.01 0.00
9.8: 0.54 0.04 0.13 0.01 0.01 0.00
10.0: 0.53 0.04 0.13 0.01 0.01 0.00
10.2: 0.64 0.05 0.16 0.01 0.01 0.00
10.4: 0.75 0.05 0.20 0.02 0.01 0.00
10.6: 0.80 0.06 0.23 0.02 0.01 0.00
10.8: 0.89 0.07 0.27 0.02 0.01 0.00
11.0: 0.93 0.07 0.29 0.03 0.01 0.00
11.2: 0.82 0.06 0.27 0.02 0.01 0.00
11.4: 0.51 0.04 0.15 0.02 0.01 0.00
11.6: 0.30 0.02 0.07 0.02 0.01 0.00
11.8: 0.33 0.02 0.06 0.02 0.01 0.00
12.0: 0.27 0.02 0.04 0.03 0.01 0.00
12.2: 0.28 0.02 0.03 0.06 0.01 0.00
12.4: 0.32 0.02 0.02 0.10 0.01 0.00
12.6: 0.52 0.02 0.03 0.22 0.01 0.00
12.8: 1.07 0.03 0.03 0.64 0.01 0.00
13.0: 1.56 0.03 0.04 1.02 0.01 0.00
13.2: 1.62 0.03 0.04 1.13 0.01 0.00

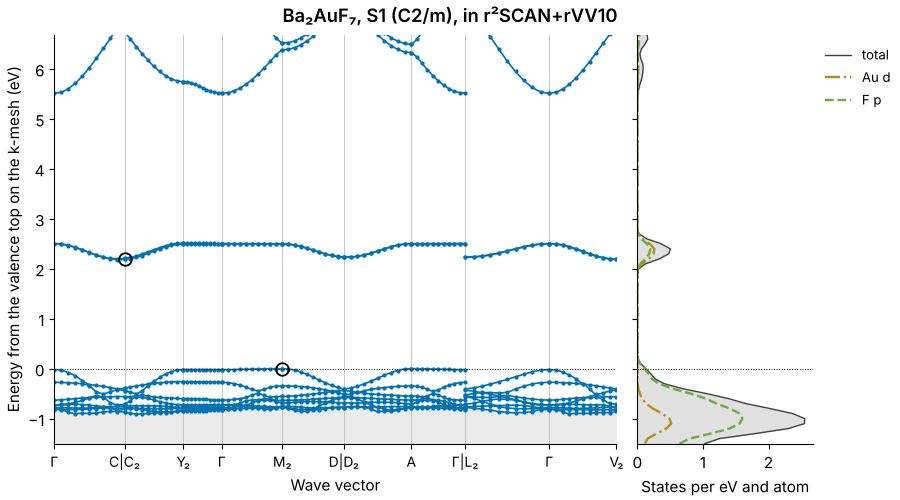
Bands and density of states of S1, in its cell of 20 atoms. The gap is 2.19 eV and indirect. The valence top lies at M₂ with most weight on F p, and the conduction bottom at C with most on Au d. Dots are calculated levels and lines join them in order of energy; only 16 bands round the valence top were kept, and any others lie in the grey areas. Rings mark the band edges.

S19, an ordered state, has 30 atoms in the cell that was calculated.
Its relaxation, from the learned potential's structure, with the volume in Å³/atom, the pressure in GPa, the largest force in eV/Å and the energy in meV/atom above the last step's:
16.439 +1.16 0.433 +2.18
16.112 +2.12 0.436 +2.88
16.373 -0.04 0.045 +0.22
16.383 -0.02 0.095 +0.10
16.407 0.00 0.016 0.00
Relaxed:
P-1; a 4.398, b 9.689, c 11.752, α 86.0, β 80.2, γ 88.8
Ba 2i 0.961 0.653 0.100
Ba 2i 0.253 0.652 0.434
Ba 2i 0.409 0.348 0.233
Au 1d 0.500 0.000 0.000
Au 2i 0.862 0.999 0.329
F 1e 0.500 0.500 0.000
F 2i 0.882 0.059 0.903
F 2i 0.572 0.806 0.973
F 2i 0.046 0.627 0.881
F 2i 0.859 0.498 0.334
F 2i 0.557 0.063 0.235
F 2i 0.178 0.935 0.417
F 2i 0.798 0.806 0.308
F 2i 0.406 0.630 0.214
F 2i 0.303 0.369 0.453
F 2i 0.912 0.193 0.352
Ba has 10 F at 2.54–3.00 Å; Au has 4 F at 1.94 Å.
By those neighbours, the Ba polyhedra share corners, edges and faces with one another and form sheets; no two Au share an anion. All the bonds between cations and anions together form a three-dimensional network.

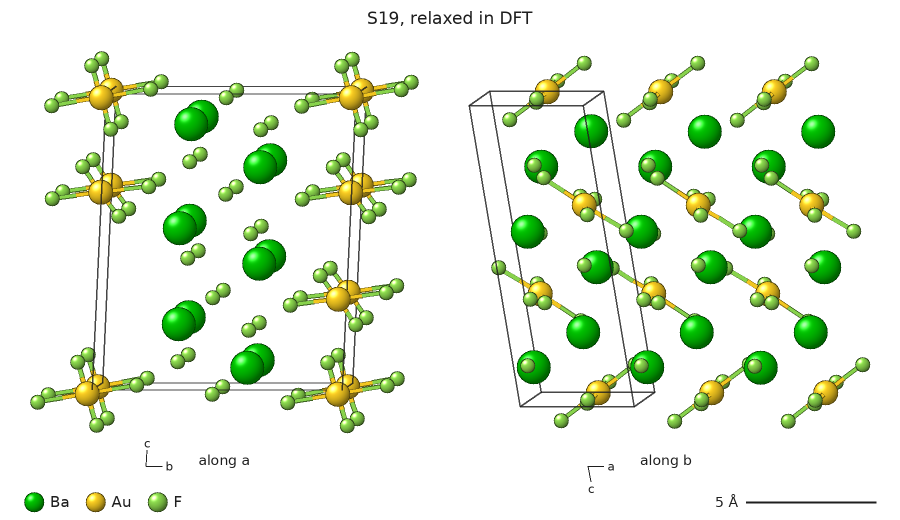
S19, relaxed in DFT, seen along a (left) and along b (right), with its conventional cell outlined. The bonds of Ba are left out.

Volume 16.41 Å³/atom. Energy +11.0 meV/atom above DFT's lowest, where the learned potential had +11.2 above its own lowest of these.
On the final k-mesh, 5×3×2, the largest force is 0.015 eV/Å.
The gap is 2.46 eV, and the smallest direct one 2.49 eV.
The valence top lies at X, and is 95% F p and 4% Ba p. Its inverse masses along x, y and z are 0.73, 0.07 and 0.19 per electron mass.
The conduction bottom lies at 0.5 of the way from Y to Γ, and is 56% Au d and 41% F p. Its inverse masses along x, y and z are 0.07, 0.15 and 0.03 per electron mass.
The relaxation and the bands in r²SCAN+rVV10 took 13.23 CPU core-hours.
In our DFT code, on that code's own k-mesh, r²SCAN without rVV10 gives a gap of 2.50 eV and the hybrid with 38.0% exact exchange 6.46 eV. That share is 1/ε∞, with ε∞ = 2.63 from r²SCAN's linear response for S1, since this one's own ε∞ wasn't calculated. Adding the shift gives 6.41 eV.
The r²SCAN and hybrid runs together took 1.05 CPU core-hours.
The bands nearest the valence top, in eV from it:
Γ: -0.16 -0.15 -0.03 -0.01 2.48 2.51 2.51 5.54
X: -0.16 -0.16 -0.01 0.00 2.50 2.53 2.53 5.74
Y: -0.19 -0.18 -0.13 -0.12 2.48 2.49 2.50 7.23
Z: -0.20 -0.16 -0.09 -0.04 2.48 2.49 2.51 5.79
R: -0.21 -0.16 -0.14 -0.13 2.51 2.51 2.54 7.42
T: -0.20 -0.16 -0.14 -0.13 2.48 2.49 2.51 7.34
U: -0.19 -0.15 -0.08 -0.03 2.50 2.51 2.54 5.92
V: -0.20 -0.18 -0.14 -0.12 2.51 2.52 2.53 7.32
0.5 of the way from Γ to X: -0.16 -0.15 -0.02 0.00 2.49 2.52 2.52 5.63
0.5 of the way from Y to Γ: -0.18 -0.15 -0.13 -0.09 2.46 2.48 2.51 6.09
0.5 of the way from Γ to Z: -0.17 -0.13 -0.08 -0.02 2.48 2.50 2.51 5.62
0.5 of the way from R to Γ: -0.19 -0.16 -0.13 -0.08 2.48 2.49 2.52 6.18
0.5 of the way from Γ to T: -0.18 -0.17 -0.13 -0.09 2.47 2.48 2.50 6.13
0.5 of the way from U to Γ: -0.17 -0.12 -0.07 -0.02 2.49 2.51 2.52 5.69
0.5 of the way from Γ to V: -0.19 -0.15 -0.13 -0.09 2.48 2.49 2.52 6.14
The density of states per eV and atom, smeared by 0.1 eV, against the energy in eV from the valence top. An orbital's share counts only what lies in the atoms' spheres. Energies with no states are left out. Columns: total, F p, Ba p, Au p, Au d.
-6.8: 0.04 0.02 0.00 0.00 0.02
-6.6: 0.58 0.26 0.01 0.00 0.25
-6.4: 0.37 0.17 0.01 0.00 0.16
-6.2: 0.07 0.03 0.00 0.00 0.02
-6.0: 0.67 0.36 0.01 0.00 0.15
-5.8: 0.27 0.14 0.00 0.00 0.06
-5.6: 0.08 0.03 0.00 0.00 0.03
-5.4: 0.69 0.25 0.01 0.00 0.30
-5.2: 0.24 0.09 0.00 0.00 0.10
-5.0: 0.01 0.00 0.00 0.00 0.00
-4.8: 0.12 0.05 0.00 0.00 0.05
-4.6: 0.70 0.28 0.01 0.00 0.28
-4.4: 0.66 0.27 0.01 0.00 0.26
-4.2: 0.40 0.19 0.00 0.01 0.13
-4.0: 0.76 0.52 0.01 0.05 0.06
-3.8: 0.80 0.57 0.01 0.05 0.05
-3.6: 0.48 0.34 0.00 0.03 0.04
-3.4: 0.29 0.21 0.00 0.01 0.02
-3.2: 0.56 0.40 0.01 0.01 0.02
-3.0: 0.76 0.57 0.01 0.00 0.02
-2.8: 1.09 0.82 0.01 0.00 0.03
-2.6: 0.63 0.48 0.00 0.00 0.03
-2.4: 0.80 0.62 0.00 0.00 0.04
-2.2: 0.78 0.61 0.00 0.00 0.03
-2.0: 0.30 0.21 0.00 0.00 0.02
-1.8: 1.06 0.67 0.02 0.00 0.10
-1.6: 1.75 1.12 0.03 0.00 0.19
-1.4: 2.07 1.33 0.05 0.00 0.25
-1.2: 1.43 0.90 0.05 0.00 0.21
-1.0: 1.35 0.78 0.05 0.00 0.33
-0.8: 1.46 0.75 0.03 0.00 0.52
-0.6: 0.74 0.35 0.00 0.00 0.31
-0.4: 0.70 0.53 0.01 0.00 0.02
-0.2: 1.79 1.42 0.02 0.00 0.01
0.0: 0.53 0.42 0.01 0.00 0.00
0.2: 0.01 0.01 0.00 0.00 0.00
2.2: 0.01 0.00 0.00 0.00 0.01
2.4: 0.48 0.18 0.00 0.00 0.25
2.6: 0.49 0.19 0.00 0.00 0.25
2.8: 0.01 0.00 0.00 0.00 0.01
5.6: 0.02 0.00 0.00 0.00 0.00
5.8: 0.06 0.01 0.00 0.00 0.01
6.0: 0.09 0.01 0.00 0.00 0.01

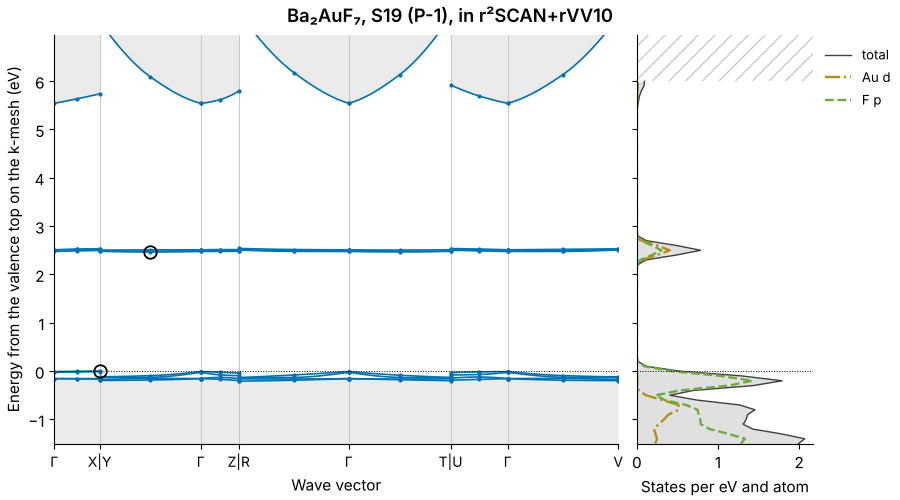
Bands and density of states of S19, in its cell of 30 atoms. The gap is 2.46 eV and indirect. The valence top lies at X with most weight on F p, and the conduction bottom between Y and Γ with most on Au d. Dots are calculated levels and lines join them in order of energy; only 8 bands round the valence top were kept, and any others lie in the grey areas. Rings mark the band edges. The density of states is known only up to 6.0 eV, and is hatched above.

S2, an ordered state, has 20 atoms in the cell that was calculated.
Its relaxation, from the learned potential's structure, with the volume in Å³/atom, the pressure in GPa, the largest force in eV/Å and the energy in meV/atom above the last step's:
16.180 +1.15 0.440 +1.60
15.858 +2.08 0.433 +2.56
16.201 -0.07 0.027 +0.05
16.207 -0.07 0.016 0.00
Relaxed:
P2/m; a 6.596, b 5.429, c 9.208, α 90.0, β 100.6, γ 90.0
Ba 2n 0.299 0.500 0.661
Ba 2m 0.216 0.000 0.342
Au 1d 0.500 0.000 0.000
Au 1b 0.000 0.500 0.000
F 4o 0.401 0.250 0.119
F 4o 0.074 0.743 0.864
F 2k 0.000 0.251 0.500
F 2n 0.677 0.500 0.621
F 2m 0.617 0.000 0.376
Ba has 10 F at 2.59–2.90 Å; Au has 4 F at 1.93–1.94 Å.
By those neighbours, the Ba polyhedra share corners, edges and faces with one another and form sheets; no two Au share an anion. All the bonds between cations and anions together form a three-dimensional network.

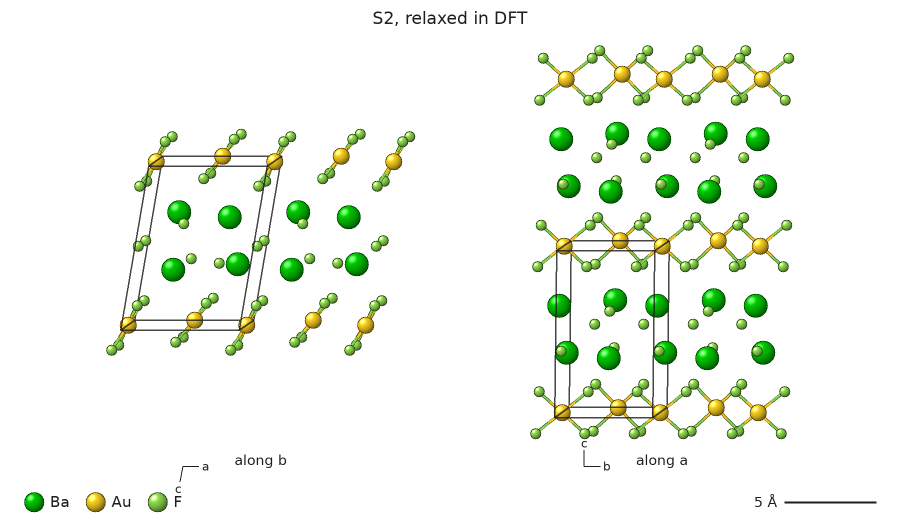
S2, relaxed in DFT, seen along b (left) and along a (right), with its conventional cell outlined. The bonds of Ba are left out.

Volume 16.21 Å³/atom. Energy +0.5 meV/atom above DFT's lowest, where the learned potential had +0.9 above its own lowest of these.
On the final k-mesh, 4×4×3, the largest force is 0.019 eV/Å.
The gap is 1.99 eV, and the smallest direct one 2.29 eV.
The valence top lies at A, and is 98% F p. Its inverse masses along x, y and z are 0.05, 0.66 and 0.00 per electron mass.
The conduction bottom lies at D, and is 58% Au d and 38% F p. Its inverse masses along x, y and z are 0.14, 0.57 and 0.09 per electron mass.
The relaxation and the bands in r²SCAN+rVV10 took 5.3 CPU core-hours.
In our DFT code, on that code's own k-mesh, r²SCAN without rVV10 gives a gap of 2.12 eV and the hybrid with 38.0% exact exchange 6.18 eV. That share is 1/ε∞, with ε∞ = 2.63 from r²SCAN's linear response for S1, since this one's own ε∞ wasn't calculated. Adding the shift gives 6.04 eV.
The r²SCAN and hybrid runs together took 0.22 CPU core-hours.
The bands nearest the valence top, in eV from it:
Γ: -0.68 -0.68 -0.27 -0.02 2.30 2.71 5.52 7.82
Z: -0.69 -0.58 -0.42 -0.42 2.01 2.39 6.81 6.92
D: -0.61 -0.49 -0.42 -0.40 1.99 2.38 6.86 6.98
B: -0.67 -0.57 -0.25 -0.02 2.30 2.70 5.76 7.53
A: -0.66 -0.56 -0.35 0.00 2.29 2.69 6.42 6.56
E: -0.53 -0.52 -0.41 -0.41 2.04 2.43 7.11 7.24
C_2: -0.54 -0.51 -0.44 -0.39 2.05 2.43 7.10 7.23
Y_2: -0.65 -0.54 -0.33 0.00 2.30 2.70 6.33 6.49
0.5 of the way from Γ to Z: -0.67 -0.60 -0.31 -0.29 2.15 2.54 5.96 7.53
0.5 of the way from Z to D: -0.65 -0.53 -0.42 -0.41 2.00 2.38 6.84 6.95
0.5 of the way from D to B: -0.61 -0.54 -0.30 -0.30 2.14 2.54 6.12 7.70
0.5 of the way from B to Γ: -0.70 -0.60 -0.26 -0.02 2.30 2.70 5.63 7.71
0.5 of the way from Γ to A: -0.66 -0.52 -0.41 -0.01 2.30 2.70 5.83 7.29
0.5 of the way from A to E: -0.60 -0.52 -0.39 -0.18 2.16 2.56 6.71 6.85
0.5 of the way from E to Z: -0.61 -0.52 -0.45 -0.42 2.02 2.40 6.95 7.06
0.5 of the way from Z to C_2: -0.61 -0.55 -0.46 -0.42 2.03 2.41 6.93 7.05
0.5 of the way from C_2 to Y_2: -0.63 -0.49 -0.37 -0.18 2.17 2.56 6.66 6.80
0.5 of the way from Y_2 to Γ: -0.66 -0.50 -0.42 -0.01 2.30 2.70 5.76 7.25
The density of states per eV and atom, smeared by 0.1 eV, against the energy in eV from the valence top. An orbital's share counts only what lies in the atoms' spheres. Energies with no states are left out. Columns: total, F p, Au d.
-7.0: 0.06 0.02 0.02
-6.8: 0.47 0.21 0.20
-6.6: 0.39 0.18 0.17
-6.4: 0.22 0.11 0.07
-6.2: 0.39 0.21 0.08
-6.0: 0.34 0.19 0.07
-5.8: 0.28 0.13 0.09
-5.6: 0.56 0.20 0.25
-5.4: 0.29 0.10 0.14
-5.2: 0.02 0.01 0.01
-5.0: 0.20 0.08 0.08
-4.8: 0.67 0.26 0.27
-4.6: 0.47 0.20 0.18
-4.4: 0.56 0.28 0.16
-4.2: 0.70 0.45 0.10
-4.0: 0.70 0.50 0.04
-3.8: 0.60 0.44 0.02
-3.6: 0.41 0.29 0.02
-3.4: 0.39 0.27 0.02
-3.2: 0.75 0.56 0.02
-3.0: 0.90 0.68 0.03
-2.8: 1.10 0.85 0.03
-2.6: 0.70 0.56 0.01
-2.4: 0.48 0.40 0.00
-2.2: 0.34 0.27 0.02
-2.0: 0.35 0.15 0.12
-1.8: 0.93 0.41 0.28
-1.6: 1.09 0.62 0.17
-1.4: 1.36 0.82 0.24
-1.2: 2.19 1.36 0.38
-1.0: 2.37 1.51 0.41
-0.8: 2.12 1.46 0.27
-0.6: 1.47 1.08 0.11
-0.4: 0.74 0.57 0.03
-0.2: 0.29 0.24 0.00
0.0: 0.12 0.10 0.00
0.2: 0.01 0.01 0.00
1.8: 0.01 0.00 0.01
2.0: 0.16 0.06 0.08
2.2: 0.28 0.11 0.14
2.4: 0.23 0.09 0.12
2.6: 0.25 0.10 0.13
2.8: 0.07 0.03 0.04
5.6: 0.02 0.00 0.00
5.8: 0.05 0.01 0.00
6.0: 0.07 0.01 0.01

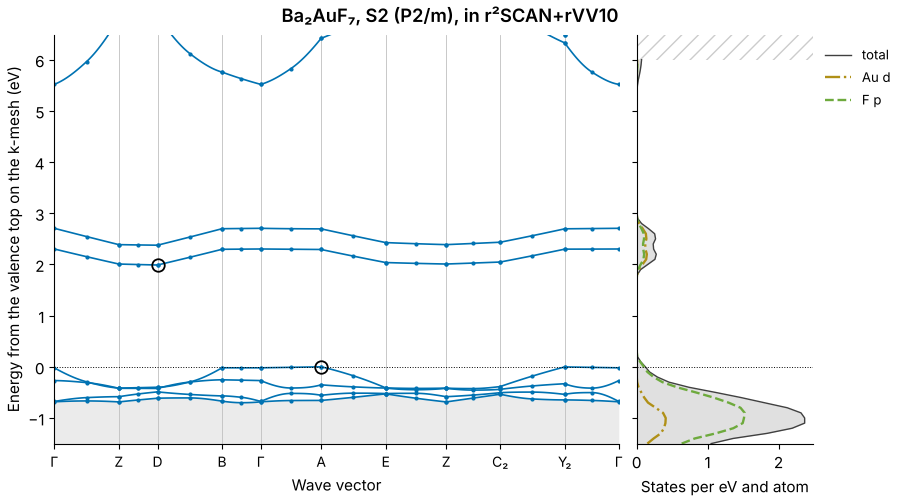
Bands and density of states of S2, in its cell of 20 atoms. The gap is 1.99 eV and indirect. The valence top lies at A with most weight on F p, and the conduction bottom at D with most on Au d. Dots are calculated levels and lines join them in order of energy; only 8 bands round the valence top were kept, and any others lie in the grey areas. Rings mark the band edges. The density of states is known only up to 6.0 eV, and is hatched above.

S205, an ordered state, has 20 atoms in the cell that was calculated.
Relaxed:
P-1; a 4.546, b 7.469, c 10.471, α 109.9, β 96.3, γ 90.3
Ba 2i 0.719 0.868 0.859
Ba 2i 0.195 0.377 0.828
Au 1f 0.500 0.000 0.500
Au 1h 0.500 0.500 0.500
F 2i 0.782 0.939 0.133
F 2i 0.329 0.888 0.310
F 2i 0.802 0.814 0.460
F 2i 0.283 0.468 0.095
F 2i 0.670 0.286 0.372
F 2i 0.235 0.764 0.954
F 2i 0.192 0.491 0.355
Ba has 8 or 10 F at 2.52–2.99 Å (uncounted ones from 3.08); Au has 4 F at 1.93–1.94 Å.
By those neighbours, the Ba polyhedra share corners, edges and faces with one another and form sheets; no two Au share an anion. All the bonds between cations and anions together form a three-dimensional network.
Volume 16.60 Å³/atom. Energy +28.5 meV/atom above DFT's lowest, where the learned potential had +28.1 above its own lowest of these.
On the final k-mesh, 5×4×3, the largest force is 0.018 eV/Å.
The gap is 2.45 eV, and the smallest direct one 2.46 eV.
The valence top lies at X, and is 95% F p and 5% Ba p. Its inverse masses along x, y and z are 0.69, 0.12 and 0.01 per electron mass.
The conduction bottom lies at k = (-0.400, 0.500, 0.333) in the calculated cell's axes, and is 55% Au d and 42% F p. Its inverse masses along x, y and z are 0.02, 0.04 and 0.03 per electron mass.
The relaxation and the bands in r²SCAN+rVV10 took 14.61 CPU core-hours.
In our DFT code, on that code's own k-mesh, r²SCAN without rVV10 gives a gap of 2.50 eV and the hybrid with 38.0% exact exchange 6.45 eV. That share is 1/ε∞, with ε∞ = 2.63 from r²SCAN's linear response for S1, since this one's own ε∞ wasn't calculated. Adding the shift gives 6.40 eV.
The r²SCAN and hybrid runs together took 0.4 CPU core-hours.

S3, an ordered state, has 60 atoms in the cell that was calculated.
Its relaxation, from the learned potential's structure, with the volume in Å³/atom, the pressure in GPa, the largest force in eV/Å and the energy in meV/atom above the last step's:
16.300 +1.13 0.445 +1.74
16.027 +1.81 0.444 +2.16
16.321 -0.27 0.121 +0.37
16.324 -0.13 0.058 +0.12
16.308 -0.06 0.021 0.00
Relaxed:
P1; a 5.365, b 6.612, c 27.881, α 83.3, β 85.0, γ 90.0
Ba 0.632 0.622 0.389
Ba 0.132 0.140 0.389
Ba 0.030 0.273 0.615
Ba 0.530 0.759 0.615
Ba 0.334 0.800 0.050
Ba 0.834 0.295 0.050
Ba 0.678 0.185 0.284
Ba 0.178 0.681 0.284
Ba 0.982 0.708 0.720
Ba 0.482 0.221 0.721
Ba 0.380 0.340 0.944
Ba 0.880 0.857 0.944
Au 0.580 0.195 0.505
Au 0.082 0.702 0.499
Au 0.256 0.241 0.167
Au 0.756 0.741 0.167
Au 0.931 0.282 0.832
Au 0.431 0.782 0.832
F 0.815 0.565 0.541
F 0.313 0.056 0.548
F 0.024 0.656 0.628
F 0.637 0.237 0.376
F 0.905 0.909 0.336
F 0.808 0.057 0.548
F 0.349 0.841 0.456
F 0.350 0.332 0.463
F 0.136 0.537 0.378
F 0.405 0.904 0.336
F 0.847 0.332 0.463
F 0.854 0.841 0.456
F 0.525 0.363 0.627
F 0.312 0.565 0.541
F 0.481 0.587 0.204
F 0.982 0.360 0.204
F 0.682 0.562 0.298
F 0.178 0.432 0.112
F 0.875 0.245 0.956
F 0.334 0.049 0.221
F 0.830 0.919 0.036
F 0.529 0.122 0.130
F 0.678 0.602 0.112
F 0.030 0.895 0.130
F 0.606 0.570 0.997
F 0.330 0.190 0.035
F 0.182 0.291 0.298
F 0.834 0.880 0.221
F 0.166 0.650 0.877
F 0.663 0.131 0.871
F 0.375 0.944 0.956
F 0.988 0.322 0.708
F 0.257 0.991 0.668
F 0.165 0.132 0.871
F 0.696 0.914 0.788
F 0.697 0.432 0.793
F 0.488 0.615 0.707
F 0.756 0.991 0.667
F 0.200 0.433 0.793
F 0.207 0.914 0.788
F 0.107 0.575 0.997
F 0.656 0.649 0.877
Ba has 9 or 10 F at 2.56–2.96 Å; Au has 4 F at 1.93–1.94 Å.
By those neighbours, the Ba polyhedra share corners, edges and faces with one another and form sheets; no two Au share an anion. All the bonds between cations and anions together form a three-dimensional network.

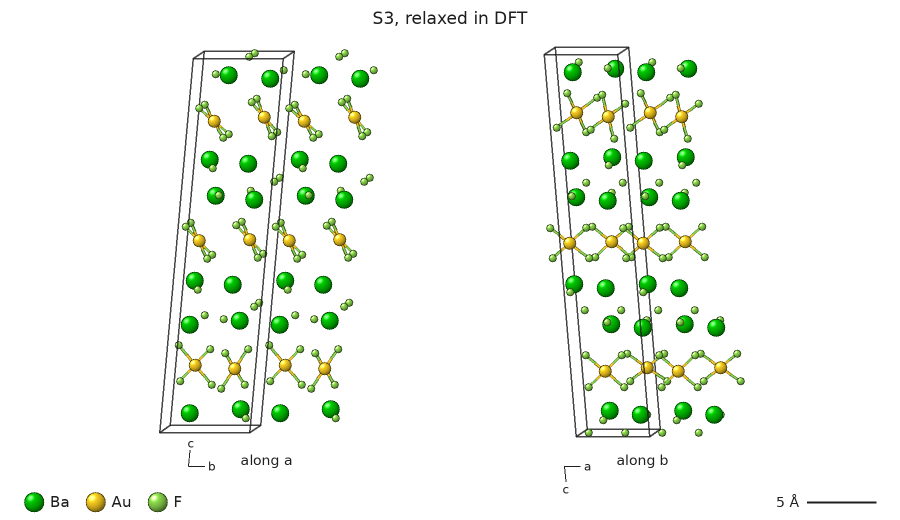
S3, relaxed in DFT, seen along a (left) and along b (right), with its conventional cell outlined. The bonds of Ba are left out.

Volume 16.31 Å³/atom. Energy +5.9 meV/atom above DFT's lowest, where the learned potential had +5.9 above its own lowest of these.
On the final k-mesh, 5×4×1, the largest force is 0.020 eV/Å.
The gap is 1.96 eV, and the smallest direct one 2.18 eV.
The valence top lies at k = (0.000, 0.500, 0.000) in the calculated cell's axes, and is 98% F p. Its inverse masses along x, y and z are 0.74, 0.04 and 0.00 per electron mass.
The conduction bottom lies at k = (0.400, 0.000, 0.000) in the calculated cell's axes, and is 58% Au d and 39% F p. Its inverse masses along x, y and z are 0.48, 0.11 and -0.01 per electron mass.
The relaxation and the bands in r²SCAN+rVV10 took 5340 s on 60 CPU cores (Intel(R) Xeon(R) Processor).
In our DFT code, on that code's own k-mesh, r²SCAN without rVV10 gives a gap of 2.07 eV and the hybrid with 38.0% exact exchange 6.13 eV. That share is 1/ε∞, with ε∞ = 2.63 from r²SCAN's linear response for S1, since this one's own ε∞ wasn't calculated. Adding the shift gives 6.02 eV.
The density of states per eV and atom, smeared by 0.1 eV, against the energy in eV from the valence top. An orbital's share counts only what lies in the atoms' spheres. Energies with no states are left out. Columns: total, F p, Ba d, Au p, Au d.
-7.0: 0.14 0.06 0.00 0.00 0.06
-6.8: 0.65 0.29 0.00 0.00 0.28
-6.6: 0.21 0.09 0.00 0.00 0.09
-6.4: 0.20 0.10 0.00 0.00 0.04
-6.2: 0.53 0.29 0.00 0.00 0.11
-6.0: 0.25 0.14 0.00 0.00 0.06
-5.8: 0.37 0.14 0.00 0.00 0.15
-5.6: 0.57 0.20 0.00 0.00 0.26
-5.4: 0.07 0.03 0.00 0.00 0.04
-5.2: 0.02 0.01 0.00 0.00 0.01
-5.0: 0.33 0.13 0.00 0.00 0.13
-4.8: 0.59 0.23 0.00 0.00 0.24
-4.6: 0.71 0.29 0.00 0.01 0.28
-4.4: 0.47 0.24 0.00 0.01 0.13
-4.2: 0.69 0.49 0.00 0.04 0.04
-4.0: 0.82 0.60 0.00 0.05 0.03
-3.8: 0.44 0.32 0.00 0.03 0.01
-3.6: 0.45 0.32 0.00 0.01 0.02
-3.4: 0.42 0.30 0.00 0.00 0.02
-3.2: 0.79 0.59 0.00 0.00 0.03
-3.0: 1.06 0.82 0.00 0.00 0.03
-2.8: 0.97 0.76 0.00 0.00 0.02
-2.6: 0.57 0.45 0.00 0.00 0.02
-2.4: 0.50 0.41 0.00 0.00 0.01
-2.2: 0.25 0.17 0.00 0.00 0.03
-2.0: 0.60 0.27 0.00 0.00 0.17
-1.8: 1.06 0.55 0.01 0.00 0.23
-1.6: 1.14 0.68 0.01 0.00 0.17
-1.4: 1.80 1.11 0.01 0.00 0.30
-1.2: 2.39 1.47 0.01 0.00 0.47
-1.0: 2.29 1.50 0.01 0.00 0.37
-0.8: 1.78 1.29 0.01 0.00 0.16
-0.6: 1.19 0.90 0.00 0.00 0.07
-0.4: 0.40 0.32 0.00 0.00 0.01
-0.2: 0.19 0.16 0.00 0.00 0.00
0.0: 0.07 0.06 0.00 0.00 0.00
1.8: 0.01 0.00 0.00 0.00 0.01
2.0: 0.14 0.05 0.00 0.00 0.07
2.2: 0.49 0.19 0.00 0.00 0.26
2.4: 0.26 0.10 0.00 0.00 0.14
2.6: 0.09 0.04 0.00 0.00 0.05
2.8: 0.01 0.00 0.00 0.00 0.00
5.4: 0.01 0.00 0.00 0.00 0.00
5.6: 0.05 0.01 0.00 0.00 0.00
5.8: 0.08 0.01 0.00 0.00 0.01
6.0: 0.07 0.01 0.00 0.00 0.01
6.2: 0.07 0.01 0.00 0.00 0.00
6.4: 0.11 0.02 0.00 0.00 0.01
6.6: 0.11 0.02 0.00 0.00 0.01
6.8: 0.08 0.01 0.00 0.00 0.01
7.0: 0.13 0.03 0.00 0.00 0.01
7.2: 0.17 0.03 0.01 0.00 0.01
7.4: 0.06 0.01 0.00 0.00 0.00
7.6: 0.04 0.01 0.00 0.00 0.00
7.8: 0.09 0.01 0.01 0.01 0.00
8.0: 0.19 0.02 0.02 0.01 0.00
8.2: 0.38 0.04 0.05 0.02 0.00
8.4: 0.47 0.04 0.08 0.02 0.00
8.6: 0.65 0.05 0.13 0.01 0.00
8.8: 0.69 0.05 0.15 0.01 0.00
9.0: 0.69 0.05 0.15 0.01 0.00
9.2: 0.73 0.06 0.16 0.01 0.00
9.4: 0.68 0.06 0.15 0.01 0.00
9.6: 0.62 0.05 0.14 0.01 0.00
9.8: 0.54 0.04 0.12 0.01 0.00
10.0: 0.62 0.05 0.14 0.01 0.00
10.2: 0.66 0.05 0.16 0.01 0.00

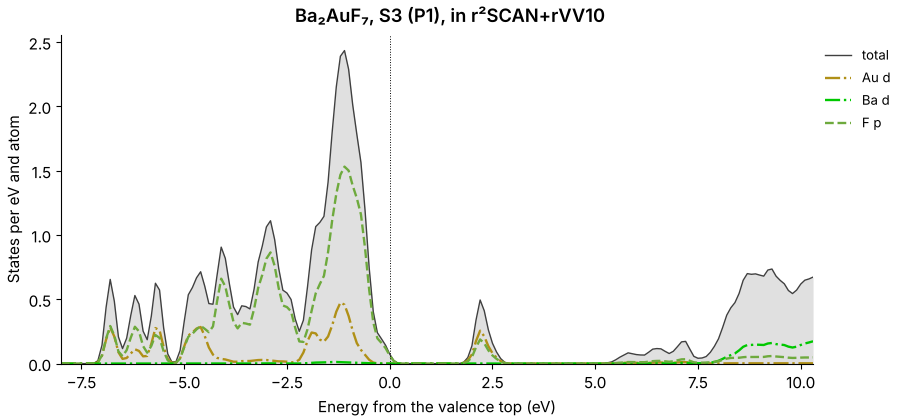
Density of states of S3, smeared by 0.1 eV. The gap on the k-mesh is 1.96 eV. The valence top has most weight on F p, and the conduction bottom on Au d. No bands along a path were calculated for this cell of 60 atoms.

S31, an ordered state, has 60 atoms in the cell that was calculated.
Its relaxation, from the learned potential's structure, with the volume in Å³/atom, the pressure in GPa, the largest force in eV/Å and the energy in meV/atom above the last step's:
16.550 +1.09 0.445 +1.99
16.221 +2.02 0.447 +2.65
16.506 0.00 0.060 +0.11
16.513 -0.06 0.078 +0.08
16.510 -0.01 0.005 0.00
Relaxed:
P-1; a 8.573, b 10.492, c 12.001, α 84.7, β 77.9, γ 69.9
Ba 2i 0.581 0.351 0.899
Ba 2i 0.408 0.350 0.560
Ba 2i 0.247 0.668 0.776
Ba 2i 0.076 0.347 0.904
Ba 2i 0.920 0.332 0.565
Ba 2i 0.755 0.661 0.741
Au 1a 0.000 0.000 0.000
Au 2i 0.844 0.001 0.680
Au 1d 0.500 0.000 0.000
Au 2i 0.340 0.010 0.679
F 2i 0.245 0.537 0.985
F 2i 0.608 0.833 0.079
F 2i 0.060 0.132 0.070
F 2i 0.498 0.379 0.121
F 2i 0.613 0.522 0.643
F 2i 0.164 0.951 0.772
F 2i 0.519 0.068 0.588
F 2i 0.701 0.191 0.697
F 2i 0.341 0.403 0.776
F 2i 0.310 0.632 0.558
F 2i 0.460 0.817 0.655
F 2i 0.105 0.849 0.096
F 2i 0.617 0.100 0.058
F 2i 0.028 0.389 0.127
F 2i 0.060 0.506 0.617
F 2i 0.670 0.940 0.775
F 2i 0.021 0.060 0.587
F 2i 0.209 0.199 0.707
F 2i 0.850 0.391 0.781
F 2i 0.776 0.738 0.533
F 2i 0.985 0.813 0.661
Ba has 8 to 10 F at 2.51–3.11 Å (uncounted ones from 3.06); Au has 4 F at 1.93–1.95 Å.
By those neighbours, the Ba polyhedra share corners, edges and faces with one another and form sheets; no two Au share an anion. All the bonds between cations and anions together form a three-dimensional network.

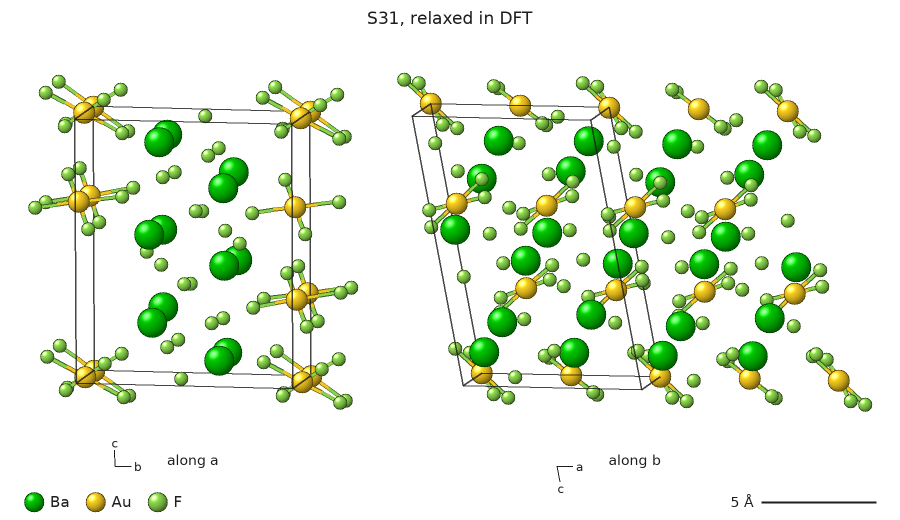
S31, relaxed in DFT, seen along a (left) and along b (right), with its conventional cell outlined. The bonds of Ba are left out.

Volume 16.51 Å³/atom. Energy +14.3 meV/atom above DFT's lowest, where the learned potential had +13.1 above its own lowest of these.
On the final k-mesh, 3×3×2, the largest force is 0.008 eV/Å.
The gap is 2.58 eV, and the smallest direct one 2.59 eV.
The valence top lies at k = (0.000, 0.333, 0.000) in the calculated cell's axes, and is 95% F p and 3% Ba p. Its inverse masses along x, y and z are 0.21, 0.04 and 0.48 per electron mass.
The conduction bottom lies at k = (-0.333, 0.333, 0.500) in the calculated cell's axes, and is 56% Au d and 41% F p. Its inverse masses along x, y and z are 0.05, 0.02 and 0.03 per electron mass.
The relaxation and the bands in r²SCAN+rVV10 took 90.73 CPU core-hours.
In our DFT code, on that code's own k-mesh, r²SCAN without rVV10 gives a gap of 2.62 eV and the hybrid with 38.0% exact exchange 6.60 eV. That share is 1/ε∞, with ε∞ = 2.63 from r²SCAN's linear response for S1, since this one's own ε∞ wasn't calculated. Adding the shift gives 6.56 eV.
The density of states per eV and atom, smeared by 0.1 eV, against the energy in eV from the valence top. An orbital's share counts only what lies in the atoms' spheres. Energies with no states are left out. Columns: total, F p, Au p, Au d.
-8.0: 0.02 0.00 0.00 0.00
-6.6: 0.07 0.03 0.00 0.03
-6.4: 0.54 0.24 0.00 0.23
-6.2: 0.38 0.17 0.00 0.16
-6.0: 0.09 0.05 0.00 0.02
-5.8: 0.59 0.32 0.00 0.13
-5.6: 0.32 0.17 0.00 0.08
-5.4: 0.15 0.05 0.00 0.06
-5.2: 0.61 0.22 0.00 0.26
-5.0: 0.24 0.09 0.00 0.10
-4.8: 0.01 0.00 0.00 0.00
-4.6: 0.12 0.05 0.00 0.05
-4.4: 0.60 0.24 0.00 0.24
-4.2: 0.80 0.32 0.00 0.32
-4.0: 0.40 0.20 0.01 0.12
-3.8: 0.75 0.52 0.04 0.06
-3.6: 0.81 0.58 0.05 0.05
-3.4: 0.48 0.34 0.03 0.03
-3.2: 0.38 0.27 0.01 0.02
-3.0: 0.44 0.32 0.01 0.02
-2.8: 0.71 0.53 0.00 0.02
-2.6: 1.08 0.83 0.00 0.03
-2.4: 0.73 0.55 0.00 0.03
-2.2: 0.89 0.69 0.00 0.03
-2.0: 0.73 0.58 0.00 0.02
-1.8: 0.31 0.22 0.00 0.02
-1.6: 0.99 0.62 0.00 0.10
-1.4: 1.61 0.96 0.00 0.24
-1.2: 1.85 1.18 0.00 0.22
-1.0: 1.47 0.95 0.00 0.21
-0.8: 1.42 0.81 0.00 0.38
-0.6: 1.75 1.04 0.00 0.43
-0.4: 1.87 1.25 0.00 0.29
-0.2: 1.31 0.98 0.00 0.08
0.0: 0.49 0.38 0.00 0.01
0.2: 0.02 0.02 0.00 0.00
2.4: 0.04 0.02 0.00 0.02
2.6: 0.44 0.17 0.00 0.23
2.8: 0.49 0.19 0.00 0.25
3.0: 0.03 0.01 0.00 0.02
5.8: 0.02 0.00 0.00 0.00
6.0: 0.06 0.01 0.00 0.01

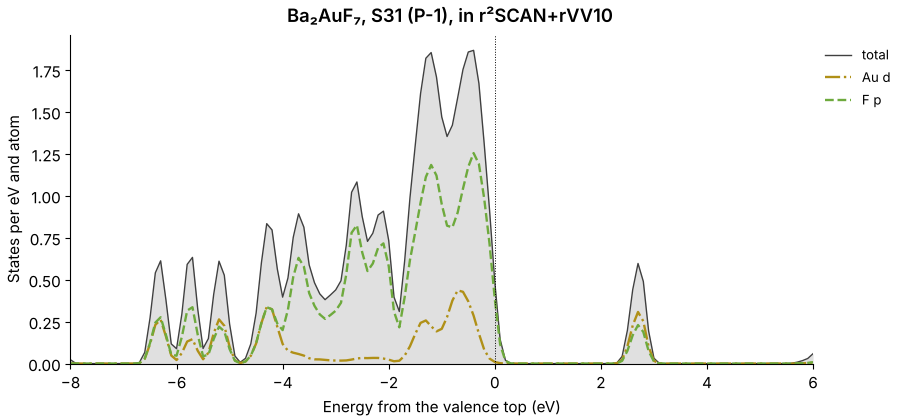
Density of states of S31, smeared by 0.1 eV. The gap on the k-mesh is 2.58 eV. The valence top has most weight on F p, and the conduction bottom on Au d. No bands along a path were calculated for this cell of 60 atoms.

S33, an ordered state, has 60 atoms in the cell that was calculated.
Relaxed:
P-1; a 8.553, b 9.864, c 12.021, α 90.3, β 102.1, γ 93.7
Ba 2i 0.500 0.653 0.904
Ba 2i 0.661 0.669 0.566
Ba 2i 0.667 0.337 0.742
Ba 2i 0.995 0.648 0.900
Ba 2i 0.166 0.648 0.560
Ba 2i 0.172 0.333 0.776
Au 2i 0.754 0.002 0.995
Au 2i 0.398 0.993 0.677
Au 2i 0.915 0.994 0.681
F 2i 0.760 0.535 0.015
F 2i 0.221 0.155 0.095
F 2i 0.098 0.882 0.069
F 2i 0.526 0.615 0.126
F 2i 0.438 0.493 0.617
F 2i 0.602 0.057 0.771
F 2i 0.706 0.943 0.587
F 2i 0.448 0.805 0.704
F 2i 0.704 0.608 0.782
F 2i 0.610 0.262 0.535
F 2i 0.352 0.182 0.655
F 2i 0.728 0.161 0.084
F 2i 0.608 0.884 0.060
F 2i 0.059 0.616 0.122
F 2i 0.875 0.478 0.642
F 2i 0.120 0.047 0.778
F 2i 0.191 0.929 0.587
F 2i 0.949 0.801 0.696
F 2i 0.209 0.597 0.776
F 2i 0.125 0.368 0.558
F 2i 0.890 0.186 0.664
Ba has 8 to 10 F at 2.51–3.03 Å (uncounted ones from 3.02); Au has 4 F at 1.93–1.95 Å.
By those neighbours, the Ba polyhedra share corners, edges and faces with one another and form sheets; no two Au share an anion. All the bonds between cations and anions together form a three-dimensional network.
Volume 16.49 Å³/atom. Energy +14.4 meV/atom above DFT's lowest, where the learned potential had +13.4 above its own lowest of these.
On the final k-mesh, 3×3×2, the largest force is 0.032 eV/Å.
The gap is 2.62 eV, and the smallest direct one 2.64 eV.
The valence top lies at k = (0.000, 0.333, 0.000) in the calculated cell's axes, and is 95% F p and 3% Ba p. Its inverse masses along x, y and z are 0.20, 0.03 and 0.47 per electron mass.
The conduction bottom lies at k = (0.333, 0.000, 0.500) in the calculated cell's axes, and is 56% Au d and 41% F p. Its inverse masses along x, y and z are 0.06, 0.09 and 0.02 per electron mass.
The relaxation and the bands in r²SCAN+rVV10 took 72.2 CPU core-hours.
In our DFT code, on that code's own k-mesh, r²SCAN without rVV10 gives a gap of 2.66 eV and the hybrid with 38.0% exact exchange 6.65 eV. That share is 1/ε∞, with ε∞ = 2.63 from r²SCAN's linear response for S1, since this one's own ε∞ wasn't calculated. Adding the shift gives 6.61 eV.

S4, an ordered state, has 60 atoms in the cell that was calculated.
Its relaxation, from the learned potential's structure, with the volume in Å³/atom, the pressure in GPa, the largest force in eV/Å and the energy in meV/atom above the last step's:
16.247 +1.12 0.443 +1.70
16.247 +1.12 0.443 +1.70
15.948 +1.89 0.444 +2.30
16.258 -0.22 0.055 +0.19
16.237 -0.09 0.056 +0.11
16.241 -0.10 0.014 0.00
Relaxed:
P1; a 5.438, b 6.560, c 27.560, α 96.6, β 93.8, γ 90.0
Ba 0.415 0.366 0.388
Ba 0.915 0.852 0.388
Ba 0.989 0.720 0.614
Ba 0.489 0.234 0.615
Ba 0.637 0.191 0.053
Ba 0.137 0.702 0.053
Ba 0.375 0.802 0.281
Ba 0.876 0.313 0.282
Ba 0.024 0.284 0.720
Ba 0.524 0.771 0.721
Ba 0.598 0.652 0.946
Ba 0.098 0.138 0.947
Au 0.453 0.796 0.504
Au 0.952 0.290 0.498
Au 0.756 0.752 0.167
Au 0.256 0.252 0.167
Au 0.061 0.711 0.834
Au 0.561 0.211 0.834
F 0.212 0.427 0.541
F 0.712 0.937 0.547
F 0.993 0.335 0.628
F 0.410 0.751 0.374
F 0.146 0.086 0.334
F 0.221 0.934 0.547
F 0.692 0.151 0.455
F 0.687 0.660 0.462
F 0.910 0.454 0.376
F 0.646 0.081 0.334
F 0.194 0.658 0.462
F 0.183 0.150 0.455
F 0.493 0.630 0.626
F 0.718 0.427 0.540
F 0.118 0.484 0.206
F 0.619 0.558 0.206
F 0.396 0.419 0.294
F 0.837 0.531 0.118
F 0.103 0.750 0.959
F 0.675 0.973 0.216
F 0.117 0.084 0.040
F 0.394 0.020 0.128
F 0.338 0.425 0.118
F 0.894 0.946 0.128
F 0.368 0.419 0.000
F 0.617 0.796 0.039
F 0.896 0.708 0.295
F 0.175 0.079 0.216
F 0.818 0.343 0.879
F 0.323 0.861 0.873
F 0.603 0.049 0.959
F 0.020 0.672 0.708
F 0.756 0.001 0.668
F 0.824 0.861 0.873
F 0.304 0.079 0.789
F 0.297 0.562 0.794
F 0.520 0.376 0.708
F 0.257 0.001 0.668
F 0.799 0.562 0.794
F 0.789 0.079 0.789
F 0.866 0.424 0.000
F 0.333 0.343 0.878
Ba has 10 F at 2.57–3.05 Å; Au has 4 F at 1.93–1.94 Å.
By those neighbours, the Ba polyhedra share corners, edges and faces with one another and form sheets; no two Au share an anion. All the bonds between cations and anions together form a three-dimensional network.

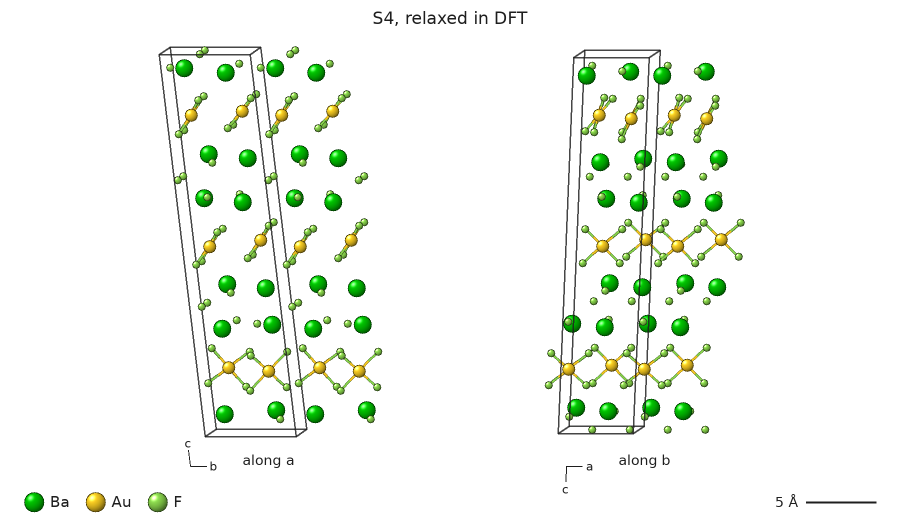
S4, relaxed in DFT, seen along a (left) and along b (right), with its conventional cell outlined. The bonds of Ba are left out.

Volume 16.24 Å³/atom. Energy +5.1 meV/atom above DFT's lowest, where the learned potential had +6.0 above its own lowest of these.
On the final k-mesh, 4×4×1, the largest force is 0.015 eV/Å.
The gap is 2.04 eV, and the smallest direct one 2.28 eV.
The valence top lies at k = (0.000, 0.500, 0.000) in the calculated cell's axes, and is 98% F p. Its inverse masses along x, y and z are 0.64, 0.05 and 0.00 per electron mass.
The conduction bottom lies at k = (0.500, 0.000, 0.000) in the calculated cell's axes, and is 58% Au d and 38% F p. Its inverse masses along x, y and z are 0.56, 0.14 and 0.00 per electron mass.
The relaxation and the bands in r²SCAN+rVV10 took 4636 s on 60 CPU cores (Intel(R) Xeon(R) Processor), not counting earlier runs of it.
In our DFT code, on that code's own k-mesh, r²SCAN without rVV10 gives a gap of 2.17 eV and the hybrid with 38.0% exact exchange 6.22 eV. That share is 1/ε∞, with ε∞ = 2.63 from r²SCAN's linear response for S1, since this one's own ε∞ wasn't calculated. Adding the shift gives 6.09 eV.
The density of states per eV and atom, smeared by 0.1 eV, against the energy in eV from the valence top. An orbital's share counts only what lies in the atoms' spheres. Energies with no states are left out. Columns: total, F p, Ba d, Au p, Au d.
-7.0: 0.02 0.01 0.00 0.00 0.01
-6.8: 0.39 0.18 0.00 0.00 0.17
-6.6: 0.52 0.23 0.00 0.00 0.23
-6.4: 0.11 0.05 0.00 0.00 0.04
-6.2: 0.37 0.20 0.00 0.00 0.08
-6.0: 0.49 0.27 0.00 0.00 0.10
-5.8: 0.16 0.08 0.00 0.00 0.05
-5.6: 0.62 0.22 0.00 0.00 0.27
-5.4: 0.31 0.10 0.00 0.00 0.14
-5.2: 0.02 0.01 0.00 0.00 0.01
-5.0: 0.13 0.05 0.00 0.00 0.05
-4.8: 0.57 0.23 0.00 0.00 0.23
-4.6: 0.58 0.23 0.00 0.00 0.23
-4.4: 0.52 0.24 0.00 0.01 0.17
-4.2: 0.52 0.32 0.00 0.02 0.09
-4.0: 0.92 0.66 0.00 0.06 0.05
-3.8: 0.67 0.49 0.00 0.04 0.03
-3.6: 0.33 0.24 0.00 0.01 0.01
-3.4: 0.35 0.24 0.00 0.01 0.03
-3.2: 0.50 0.37 0.00 0.00 0.02
-3.0: 0.99 0.75 0.00 0.00 0.03
-2.8: 1.15 0.88 0.00 0.00 0.04
-2.6: 0.79 0.62 0.00 0.00 0.02
-2.4: 0.65 0.53 0.00 0.00 0.01
-2.2: 0.29 0.23 0.00 0.00 0.01
-2.0: 0.27 0.12 0.00 0.00 0.09
-1.8: 0.84 0.37 0.01 0.00 0.25
-1.6: 1.14 0.63 0.01 0.00 0.20
-1.4: 1.15 0.71 0.01 0.00 0.16
-1.2: 2.16 1.34 0.01 0.00 0.38
-1.0: 2.46 1.54 0.01 0.00 0.48
-0.8: 2.14 1.46 0.01 0.00 0.29
-0.6: 1.57 1.17 0.01 0.00 0.10
-0.4: 0.84 0.65 0.00 0.00 0.03
-0.2: 0.33 0.27 0.00 0.00 0.00
0.0: 0.12 0.10 0.00 0.00 0.00
0.2: 0.01 0.01 0.00 0.00 0.00
2.0: 0.04 0.02 0.00 0.00 0.02
2.2: 0.31 0.12 0.00 0.00 0.16
2.4: 0.45 0.17 0.00 0.00 0.23
2.6: 0.16 0.06 0.00 0.00 0.08
2.8: 0.03 0.01 0.00 0.00 0.02
5.4: 0.01 0.00 0.00 0.00 0.00
5.6: 0.02 0.00 0.00 0.00 0.00
5.8: 0.06 0.01 0.00 0.00 0.01
6.0: 0.08 0.01 0.00 0.00 0.01
6.2: 0.08 0.01 0.00 0.00 0.01
6.4: 0.07 0.01 0.00 0.00 0.00
6.6: 0.10 0.02 0.00 0.00 0.01
6.8: 0.11 0.02 0.00 0.00 0.01
7.0: 0.11 0.02 0.00 0.00 0.01
7.2: 0.10 0.02 0.00 0.00 0.01
7.4: 0.17 0.03 0.01 0.00 0.01
7.6: 0.07 0.01 0.00 0.00 0.00
7.8: 0.10 0.01 0.01 0.01 0.00
8.0: 0.19 0.02 0.02 0.01 0.00
8.2: 0.26 0.03 0.03 0.02 0.00
8.4: 0.33 0.03 0.05 0.02 0.00
8.6: 0.45 0.04 0.08 0.01 0.00
8.8: 0.67 0.05 0.14 0.01 0.00
9.0: 0.74 0.05 0.16 0.01 0.00
9.2: 0.65 0.05 0.14 0.01 0.00
9.4: 0.66 0.05 0.14 0.01 0.00
9.6: 0.64 0.05 0.15 0.01 0.00
9.8: 0.63 0.05 0.15 0.01 0.00
10.0: 0.49 0.04 0.12 0.01 0.00
10.2: 0.69 0.05 0.17 0.01 0.00
10.4: 0.67 0.05 0.18 0.01 0.00

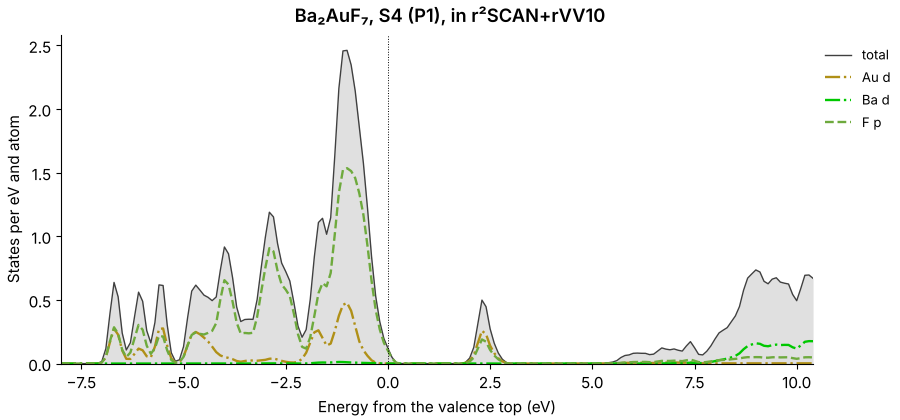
Density of states of S4, smeared by 0.1 eV. The gap on the k-mesh is 2.04 eV. The valence top has most weight on F p, and the conduction bottom on Au d. No bands along a path were calculated for this cell of 60 atoms.

S5, an ordered state, has 20 atoms in the cell that was calculated.
Its relaxation, from the learned potential's structure, with the volume in Å³/atom, the pressure in GPa, the largest force in eV/Å and the energy in meV/atom above the last step's:
16.775 +1.15 0.407 +6.44
16.441 +1.99 0.408 +6.47
16.531 +0.86 0.193 +3.74
16.270 +0.44 0.185 +2.39
16.253 -0.13 0.322 +1.40
16.395 -0.55 0.290 +1.74
16.543 -0.44 0.070 +1.13
16.311 -0.14 0.112 +0.30
16.319 -0.14 0.081 +0.12
16.313 -0.04 0.041 +0.04
16.313 -0.04 0.009 0.00
Relaxed:
C2/c; a 20.204, b 4.414, c 7.695, α 90.0, β 108.0, γ 90.0
Ba 8f 0.077 0.258 0.478
Au 4c 0.250 0.750 0.500
F 8f 0.065 0.244 0.135
F 8f 0.152 0.803 0.366
F 8f 0.221 0.591 0.118
F 4e 0.000 0.261 0.750
Ba has 10 F at 2.55–3.01 Å; Au has 4 F at 1.94 Å.
By those neighbours, the Ba polyhedra share corners, edges and faces with one another and form sheets; no two Au share an anion. All the bonds between cations and anions together form a three-dimensional network.

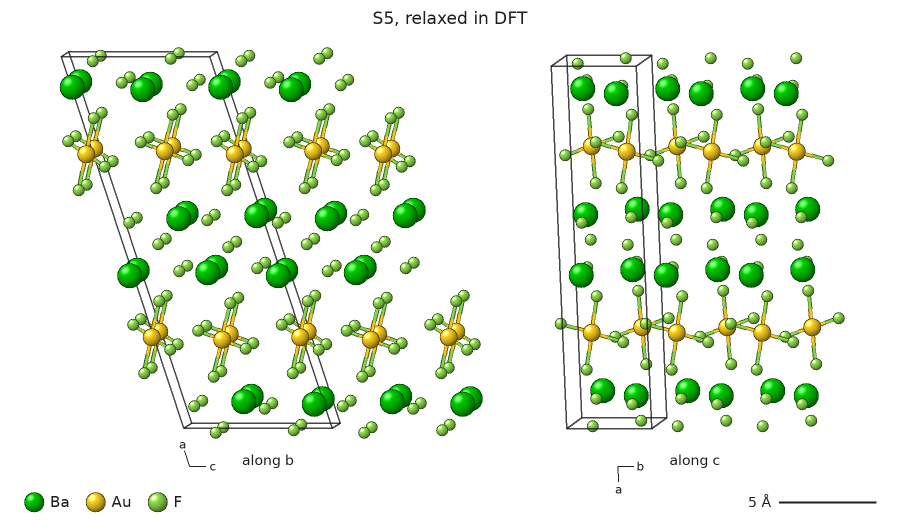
S5, relaxed in DFT, seen along b (left) and along c (right), with its conventional cell outlined. The bonds of Ba are left out.

Volume 16.31 Å³/atom. Energy +6.8 meV/atom above DFT's lowest, where the learned potential had +6.4 above its own lowest of these.
On the final k-mesh, 6×3×3, the largest force is 0.011 eV/Å.
The gap is 2.44 eV, and the smallest direct one 2.46 eV.
The valence top lies at Y_2, and is 95% F p and 4% Ba p, 2-fold degenerate or nearly so. Its inverse masses along x, y and z, as a mean over those bands, are 0.11, 0.50 and 0.47 per electron mass.
The conduction bottom lies at k = (0.333, 0.000, 0.333) in the calculated cell's axes, and is 56% Au d and 41% F p. Its inverse masses along x, y and z are 0.19, 0.05 and 0.07 per electron mass.
The relaxation and the bands in r²SCAN+rVV10 took 12.18 CPU core-hours.
In our DFT code, on that code's own k-mesh, r²SCAN without rVV10 gives a gap of 2.49 eV and the hybrid with 38.0% exact exchange 6.44 eV. That share is 1/ε∞, with ε∞ = 2.63 from r²SCAN's linear response for S1, since this one's own ε∞ wasn't calculated. Adding the shift gives 6.39 eV.
The r²SCAN and hybrid runs together took 0.88 CPU core-hours.
The bands nearest the valence top, in eV from it:
Γ: -0.21 -0.14 -0.01 -0.01 2.49 2.49 5.55 7.46
C: -0.22 -0.17 -0.15 -0.14 2.46 2.49 7.23 7.33
C_2: -0.22 -0.17 -0.15 -0.14 2.46 2.49 7.23 7.33
Y_2: -0.20 -0.15 0.00 0.00 2.47 2.52 5.76 7.46
M_2: -0.16 -0.16 -0.12 -0.12 2.47 2.47 6.28 6.28
D: -0.21 -0.21 -0.14 -0.14 2.49 2.49 7.54 7.54
D_2: -0.21 -0.21 -0.14 -0.14 2.49 2.49 7.54 7.54
A: -0.18 -0.18 -0.12 -0.12 2.48 2.48 6.23 6.23
L_2: -0.22 -0.21 -0.14 -0.14 2.47 2.50 7.50 7.61
V_2: -0.22 -0.17 -0.15 -0.14 2.47 2.47 7.29 7.30
0.5 of the way from Γ to C: -0.18 -0.16 -0.12 -0.09 2.46 2.48 6.15 7.72
0.5 of the way from C_2 to Y_2: -0.22 -0.18 -0.12 -0.07 2.45 2.49 6.17 7.50
0.5 of the way from Y_2 to Γ: -0.20 -0.14 -0.01 0.00 2.48 2.50 5.65 7.46
0.5 of the way from Γ to M_2: -0.24 -0.16 -0.13 -0.04 2.48 2.49 5.76 6.95
0.5 of the way from M_2 to D: -0.18 -0.18 -0.14 -0.14 2.47 2.47 6.71 6.71
0.5 of the way from D_2 to A: -0.18 -0.18 -0.14 -0.14 2.48 2.48 6.72 6.72
0.5 of the way from A to Γ: -0.24 -0.17 -0.13 -0.04 2.48 2.49 5.75 6.89
0.5 of the way from L_2 to Γ: -0.20 -0.16 -0.14 -0.12 2.46 2.49 6.25 7.32
0.5 of the way from Γ to V_2: -0.19 -0.17 -0.12 -0.08 2.47 2.48 6.11 7.65
The density of states per eV and atom, smeared by 0.1 eV, against the energy in eV from the valence top. An orbital's share counts only what lies in the atoms' spheres. Energies with no states are left out. Columns: total, F p, Ba p, Au p, Au d.
-6.8: 0.08 0.04 0.00 0.00 0.03
-6.6: 0.72 0.33 0.02 0.00 0.31
-6.4: 0.20 0.09 0.01 0.00 0.09
-6.2: 0.10 0.05 0.00 0.00 0.02
-6.0: 0.77 0.41 0.01 0.00 0.17
-5.8: 0.14 0.07 0.00 0.00 0.03
-5.6: 0.14 0.05 0.00 0.00 0.06
-5.4: 0.76 0.28 0.01 0.00 0.33
-5.2: 0.11 0.04 0.00 0.00 0.05
-4.8: 0.16 0.06 0.00 0.00 0.06
-4.6: 0.84 0.35 0.01 0.00 0.33
-4.4: 0.56 0.23 0.00 0.00 0.22
-4.2: 0.44 0.23 0.00 0.01 0.12
-4.0: 0.90 0.63 0.01 0.06 0.06
-3.8: 0.66 0.47 0.01 0.04 0.05
-3.6: 0.41 0.28 0.00 0.02 0.03
-3.4: 0.34 0.24 0.00 0.01 0.01
-3.2: 0.64 0.47 0.01 0.01 0.02
-3.0: 0.90 0.67 0.01 0.00 0.03
-2.8: 0.97 0.74 0.01 0.00 0.03
-2.6: 0.65 0.49 0.00 0.00 0.03
-2.4: 0.95 0.75 0.00 0.00 0.03
-2.2: 0.55 0.44 0.00 0.00 0.02
-2.0: 0.21 0.14 0.00 0.00 0.02
-1.8: 1.10 0.69 0.02 0.00 0.12
-1.6: 1.90 1.22 0.03 0.00 0.20
-1.4: 2.01 1.29 0.05 0.00 0.24
-1.2: 1.40 0.85 0.05 0.00 0.25
-1.0: 1.40 0.82 0.05 0.00 0.34
-0.8: 1.41 0.71 0.02 0.00 0.53
-0.6: 0.59 0.26 0.00 0.00 0.26
-0.4: 0.54 0.41 0.00 0.00 0.02
-0.2: 1.91 1.52 0.02 0.00 0.01
0.0: 0.56 0.45 0.01 0.00 0.00
0.2: 0.01 0.01 0.00 0.00 0.00
2.2: 0.02 0.01 0.00 0.00 0.01
2.4: 0.59 0.23 0.00 0.00 0.31
2.6: 0.38 0.15 0.00 0.00 0.19
5.6: 0.02 0.00 0.00 0.00 0.00
5.8: 0.06 0.01 0.00 0.00 0.01
6.0: 0.09 0.01 0.00 0.00 0.01

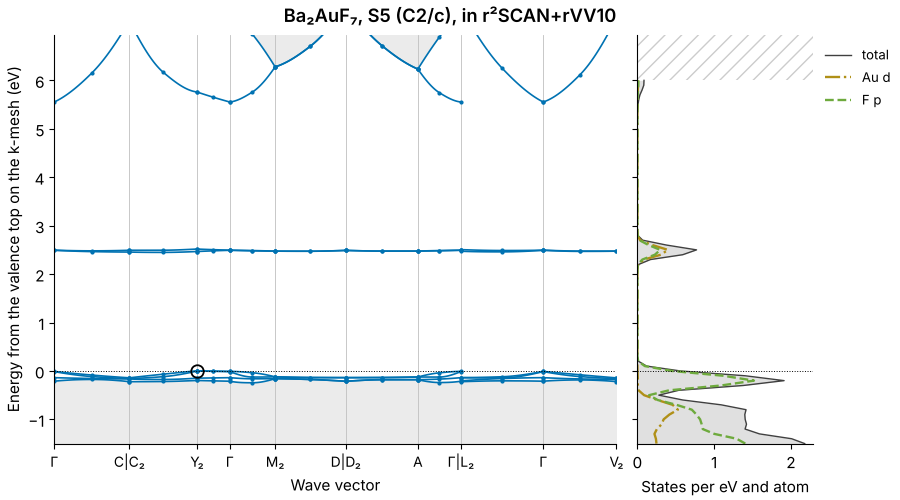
Bands and density of states of S5, in its cell of 20 atoms. The gap is 2.44 eV and indirect. The valence top lies at Y₂ with most weight on F p, and the conduction bottom at k = (0.33, 0.00, 0.33) in the calculated cell's axes with most on Au d. Dots are calculated levels and lines join them in order of energy; only 8 bands round the valence top were kept, and any others lie in the grey areas. A ring marks the valence top. The density of states is known only up to 6.0 eV, and is hatched above.

S6, an ordered state, has 20 atoms in the cell that was calculated.
Its relaxation, from the learned potential's structure, with the volume in Å³/atom, the pressure in GPa, the largest force in eV/Å and the energy in meV/atom above the last step's:
16.407 +1.15 0.424 +2.73
16.081 +2.02 0.404 +2.80
16.227 +0.46 0.098 +0.19
16.293 +0.01 0.014 0.00
Relaxed:
P21/c; a 9.628, b 4.410, c 7.697, α 90.0, β 94.3, γ 90.0
Ba 4e 0.153 0.992 0.849
Au 2d 0.500 0.500 0.000
F 4e 0.695 0.553 0.963
F 2c 0.000 0.500 0.000
F 4e 0.130 0.003 0.180
F 4e 0.558 0.340 0.648
Ba has 10 F at 2.55–2.97 Å; Au has 4 F at 1.94 Å.
By those neighbours, the Ba polyhedra share corners, edges and faces with one another and form sheets; no two Au share an anion. All the bonds between cations and anions together form a three-dimensional network.

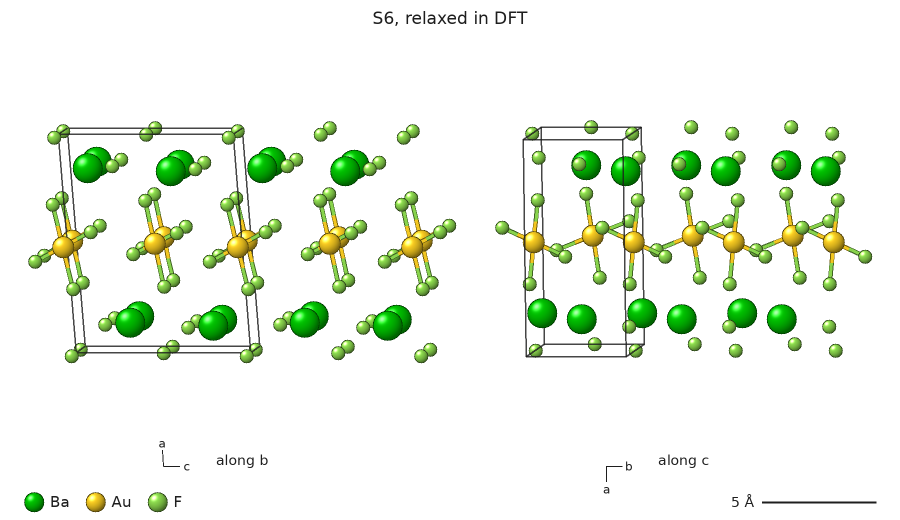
S6, relaxed in DFT, seen along b (left) and along c (right), with its conventional cell outlined. The bonds of Ba are left out.

Volume 16.29 Å³/atom. Energy +6.8 meV/atom above DFT's lowest, where the learned potential had +7.0 above its own lowest of these.
On the final k-mesh, 5×3×3, the largest force is 0.014 eV/Å.
The gap is 2.46 eV, and the smallest direct one 2.49 eV.
The valence top lies at Y_2, and is 95% F p and 4% Ba p, 2-fold degenerate or nearly so. Its inverse masses along x, y and z, as a mean over those bands, are 0.08, 0.51 and 0.51 per electron mass.
The conduction bottom lies at 0.5 of the way from Γ to Z, and is 56% Au d and 41% F p. Its inverse masses along x, y and z are 0.19, 0.05 and -0.02 per electron mass.
The relaxation and the bands in r²SCAN+rVV10 took 5.12 CPU core-hours.
In our DFT code, on that code's own k-mesh, r²SCAN without rVV10 gives a gap of 2.50 eV and the hybrid with 38.0% exact exchange 6.46 eV. That share is 1/ε∞, with ε∞ = 2.63 from r²SCAN's linear response for S1, since this one's own ε∞ wasn't calculated. Adding the shift gives 6.41 eV.
The r²SCAN and hybrid runs together took 0.6 CPU core-hours.
The bands nearest the valence top, in eV from it:
Γ: -0.20 -0.15 -0.01 -0.01 2.48 2.51 5.57 7.47
Z: -0.19 -0.19 -0.15 -0.15 2.47 2.47 7.25 7.25
D: -0.21 -0.21 -0.14 -0.14 2.49 2.49 7.51 7.51
B: -0.17 -0.17 -0.12 -0.12 2.48 2.48 6.22 6.22
A: -0.19 -0.19 -0.11 -0.11 2.50 2.50 6.32 6.32
E: -0.22 -0.22 -0.14 -0.14 2.52 2.52 7.63 7.63
C_2: -0.20 -0.20 -0.15 -0.15 2.50 2.50 7.37 7.37
Y_2: -0.21 -0.14 0.00 0.00 2.51 2.53 5.77 7.47
0.5 of the way from Γ to Z: -0.19 -0.16 -0.12 -0.08 2.46 2.48 6.11 7.51
0.5 of the way from Z to D: -0.21 -0.21 -0.15 -0.15 2.48 2.48 7.36 7.36
0.5 of the way from D to B: -0.18 -0.18 -0.13 -0.13 2.48 2.48 6.69 6.69
0.5 of the way from B to Γ: -0.24 -0.16 -0.13 -0.04 2.48 2.49 5.74 6.90
0.5 of the way from Γ to A: -0.24 -0.16 -0.12 -0.04 2.49 2.50 5.81 6.96
0.5 of the way from A to E: -0.19 -0.19 -0.13 -0.13 2.50 2.50 6.76 6.76
0.5 of the way from E to Z: -0.22 -0.22 -0.15 -0.15 2.50 2.50 7.43 7.43
0.5 of the way from Z to C_2: -0.20 -0.20 -0.15 -0.15 2.49 2.49 7.30 7.30
0.5 of the way from C_2 to Y_2: -0.22 -0.16 -0.12 -0.07 2.49 2.51 6.23 7.71
0.5 of the way from Y_2 to Γ: -0.21 -0.14 -0.01 0.00 2.49 2.52 5.66 7.47
The density of states per eV and atom, smeared by 0.1 eV, against the energy in eV from the valence top. An orbital's share counts only what lies in the atoms' spheres. Energies with no states are left out. Columns: total, F p, Ba p, Au p, Au d.
-6.8: 0.07 0.03 0.00 0.00 0.03
-6.6: 0.71 0.32 0.02 0.00 0.30
-6.4: 0.21 0.10 0.01 0.00 0.09
-6.2: 0.09 0.05 0.00 0.00 0.02
-6.0: 0.77 0.41 0.01 0.00 0.17
-5.8: 0.16 0.08 0.00 0.00 0.04
-5.6: 0.14 0.05 0.00 0.00 0.06
-5.4: 0.76 0.28 0.01 0.00 0.33
-5.2: 0.11 0.04 0.00 0.00 0.05
-4.8: 0.14 0.06 0.00 0.00 0.06
-4.6: 0.83 0.34 0.01 0.00 0.32
-4.4: 0.59 0.24 0.00 0.00 0.23
-4.2: 0.43 0.22 0.00 0.01 0.11
-4.0: 0.90 0.63 0.01 0.06 0.07
-3.8: 0.66 0.47 0.01 0.04 0.04
-3.6: 0.41 0.28 0.00 0.02 0.03
-3.4: 0.35 0.24 0.00 0.01 0.02
-3.2: 0.63 0.46 0.01 0.01 0.02
-3.0: 0.86 0.65 0.01 0.00 0.02
-2.8: 1.02 0.77 0.01 0.00 0.04
-2.6: 0.63 0.48 0.00 0.00 0.03
-2.4: 0.95 0.75 0.00 0.00 0.03
-2.2: 0.57 0.46 0.00 0.00 0.02
-2.0: 0.20 0.14 0.00 0.00 0.02
-1.8: 1.14 0.73 0.02 0.00 0.11
-1.6: 1.86 1.20 0.03 0.00 0.20
-1.4: 2.00 1.29 0.05 0.00 0.24
-1.2: 1.40 0.85 0.05 0.00 0.25
-1.0: 1.38 0.80 0.05 0.00 0.35
-0.8: 1.40 0.70 0.02 0.00 0.52
-0.6: 0.64 0.29 0.00 0.00 0.28
-0.4: 0.56 0.42 0.00 0.00 0.02
-0.2: 1.90 1.51 0.02 0.00 0.01
0.0: 0.56 0.45 0.01 0.00 0.00
0.2: 0.01 0.01 0.00 0.00 0.00
2.2: 0.01 0.00 0.00 0.00 0.01
2.4: 0.52 0.20 0.00 0.00 0.27
2.6: 0.44 0.17 0.00 0.00 0.23
2.8: 0.01 0.00 0.00 0.00 0.00
5.6: 0.02 0.00 0.00 0.00 0.00
5.8: 0.04 0.01 0.00 0.00 0.00
6.0: 0.10 0.01 0.00 0.00 0.01

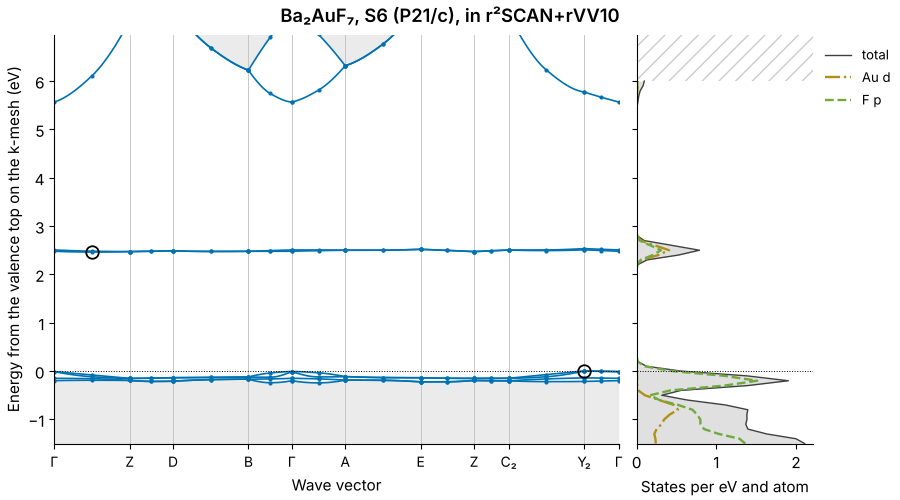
Bands and density of states of S6, in its cell of 20 atoms. The gap is 2.46 eV and indirect. The valence top lies at Y₂ with most weight on F p, and the conduction bottom between Γ and Z with most on Au d. Dots are calculated levels and lines join them in order of energy; only 8 bands round the valence top were kept, and any others lie in the grey areas. Rings mark the band edges. The density of states is known only up to 6.0 eV, and is hatched above.

S7, an ordered state, has 40 atoms in the cell that was calculated.
Its relaxation, from the learned potential's structure, with the volume in Å³/atom, the pressure in GPa, the largest force in eV/Å and the energy in meV/atom above the last step's:
16.403 +1.11 0.430 +1.87
16.077 +2.16 0.441 +2.74
16.377 -0.07 0.091 +0.18
16.380 -0.06 0.058 +0.11
16.377 +0.04 0.019 0.00
Relaxed:
P-1; a 8.691, b 8.754, c 10.465, α 101.1, β 100.3, γ 118.1
Ba 2i 0.481 0.659 0.666
Ba 2i 0.988 0.675 0.656
Ba 2i 0.015 0.837 0.331
Ba 2i 0.538 0.854 0.350
Au 1d 0.500 0.000 0.000
Au 1c 0.000 0.500 0.000
Au 1e 0.500 0.500 0.000
Au 1a 0.000 0.000 0.000
F 2i 0.135 0.476 0.621
F 2i 0.625 0.466 0.602
F 2i 0.356 0.830 0.817
F 2i 0.851 0.902 0.810
F 2i 0.134 0.392 0.938
F 2i 0.624 0.725 0.957
F 2i 0.392 0.807 0.079
F 2i 0.898 0.148 0.049
F 2i 0.136 0.576 0.193
F 2i 0.612 0.609 0.197
F 2i 0.370 0.030 0.371
F 2i 0.827 0.982 0.277
F 2i 0.810 0.811 0.502
F 2i 0.763 0.212 0.480
Ba has 8 or 9 F at 2.52–3.04 Å (uncounted ones from 3.11); Au has 4 F at 1.93–1.95 Å.
By those neighbours, the Ba polyhedra share corners, edges and faces with one another and form sheets; no two Au share an anion. All the bonds between cations and anions together form a three-dimensional network.

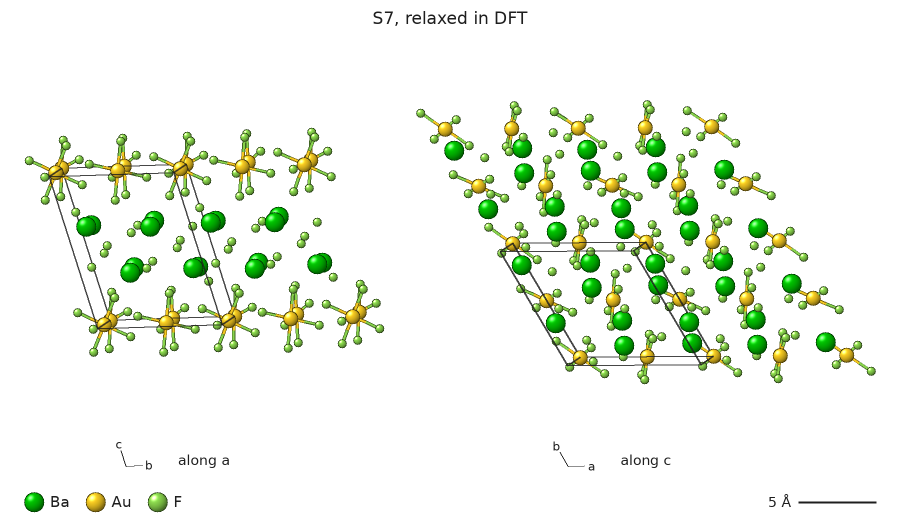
S7, relaxed in DFT, seen along a (left) and along c (right), with its conventional cell outlined. The bonds of Ba are left out.

Volume 16.38 Å³/atom. Energy +8.7 meV/atom above DFT's lowest, where the learned potential had +8.0 above its own lowest of these.
On the final k-mesh, 3×3×3, the largest force is 0.018 eV/Å.
The gap is 2.64 eV, and the smallest direct one 2.66 eV.
The valence top lies at k = (0.000, 0.000, 0.333) in the calculated cell's axes, and is 92% F p, 4% Au d and 3% Ba p. Its inverse masses along x, y and z are 0.14, 0.48 and 0.11 per electron mass.
The conduction bottom lies at k = (-0.333, -0.333, 0.333) in the calculated cell's axes, and is 56% Au d and 41% F p. Its inverse masses along x, y and z are -0.05, 0.03 and 0.04 per electron mass.
The relaxation and the bands in r²SCAN+rVV10 took 3186 s on 60 CPU cores (Intel(R) Xeon(R) Processor).
In our DFT code, on that code's own k-mesh, r²SCAN without rVV10 gives a gap of 2.68 eV and the hybrid with 38.0% exact exchange 6.69 eV. That share is 1/ε∞, with ε∞ = 2.63 from r²SCAN's linear response for S1, since this one's own ε∞ wasn't calculated. Adding the shift gives 6.65 eV.
The density of states per eV and atom, smeared by 0.1 eV, against the energy in eV from the valence top. An orbital's share counts only what lies in the atoms' spheres. Energies with no states are left out. Columns: total, F p, Ba d, Au d.
-6.6: 0.04 0.02 0.00 0.02
-6.4: 0.58 0.26 0.00 0.24
-6.2: 0.37 0.17 0.00 0.16
-6.0: 0.07 0.04 0.00 0.02
-5.8: 0.56 0.30 0.00 0.13
-5.6: 0.37 0.20 0.00 0.08
-5.4: 0.07 0.03 0.00 0.03
-5.2: 0.65 0.24 0.00 0.28
-5.0: 0.29 0.11 0.00 0.13
-4.8: 0.01 0.00 0.00 0.00
-4.6: 0.09 0.04 0.00 0.03
-4.4: 0.65 0.28 0.00 0.25
-4.2: 0.65 0.27 0.00 0.25
-4.0: 0.53 0.27 0.00 0.15
-3.8: 0.84 0.57 0.00 0.07
-3.6: 0.61 0.42 0.00 0.05
-3.4: 0.53 0.36 0.00 0.04
-3.2: 0.34 0.24 0.00 0.02
-3.0: 0.63 0.46 0.00 0.02
-2.8: 0.69 0.52 0.00 0.02
-2.6: 0.97 0.74 0.00 0.03
-2.4: 0.66 0.50 0.00 0.03
-2.2: 0.89 0.68 0.00 0.04
-2.0: 0.79 0.63 0.00 0.03
-1.8: 0.25 0.18 0.00 0.01
-1.6: 1.01 0.67 0.01 0.08
-1.4: 1.58 1.03 0.01 0.15
-1.2: 1.90 1.22 0.01 0.23
-1.0: 1.28 0.73 0.01 0.29
-0.8: 1.34 0.76 0.00 0.34
-0.6: 1.72 1.06 0.01 0.37
-0.4: 1.94 1.24 0.01 0.37
-0.2: 1.49 1.09 0.00 0.13
0.0: 0.58 0.45 0.00 0.01
0.2: 0.02 0.01 0.00 0.00
2.4: 0.01 0.01 0.00 0.01
2.6: 0.40 0.15 0.00 0.21
2.8: 0.54 0.21 0.00 0.28
3.0: 0.05 0.02 0.00 0.03
5.8: 0.01 0.00 0.00 0.00
6.0: 0.02 0.00 0.00 0.00
6.2: 0.10 0.01 0.00 0.01
6.4: 0.06 0.01 0.00 0.01
6.6: 0.02 0.00 0.00 0.00
6.8: 0.10 0.02 0.00 0.01
7.0: 0.14 0.02 0.00 0.01
7.2: 0.07 0.01 0.00 0.00
7.4: 0.01 0.00 0.00 0.00
7.6: 0.20 0.04 0.01 0.01
7.8: 0.18 0.03 0.01 0.01
8.0: 0.07 0.01 0.01 0.00
8.2: 0.09 0.01 0.01 0.00
8.4: 0.33 0.03 0.06 0.00
8.6: 0.47 0.04 0.08 0.00
8.8: 0.54 0.05 0.10 0.00
9.0: 0.54 0.05 0.11 0.00
9.2: 0.63 0.05 0.13 0.00
9.4: 0.68 0.05 0.15 0.00
9.6: 0.73 0.06 0.16 0.00
9.8: 0.70 0.05 0.16 0.00
10.0: 0.67 0.05 0.15 0.00
10.2: 0.65 0.05 0.16 0.00
10.4: 0.69 0.06 0.17 0.00
10.6: 0.68 0.05 0.18 0.00
10.8: 0.64 0.05 0.17 0.00
11.0: 0.57 0.04 0.16 0.00

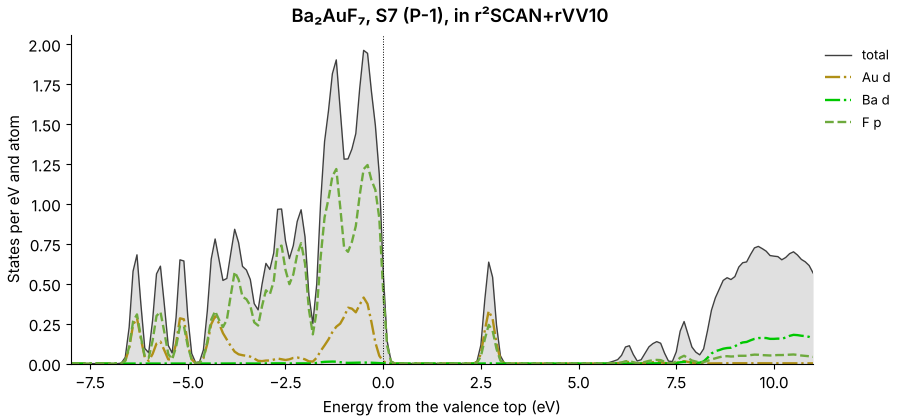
Density of states of S7, smeared by 0.1 eV. The gap on the k-mesh is 2.64 eV. The valence top has most weight on F p, and the conduction bottom on Au d. No bands along a path were calculated for this cell of 40 atoms.

S8, an ordered state, has 60 atoms in the cell that was calculated.
Its relaxation, from the learned potential's structure, with the volume in Å³/atom, the pressure in GPa, the largest force in eV/Å and the energy in meV/atom above the last step's:
16.368 +1.13 0.440 +2.08
16.043 +2.07 0.443 +2.66
16.306 +0.04 0.059 +0.21
16.346 -0.10 0.047 +0.09
16.336 0.00 0.021 0.00
Relaxed:
P-1; a 7.699, b 12.077, c 12.202, α 65.6, β 75.7, γ 73.7
Ba 2i 0.519 0.831 0.830
Ba 2i 0.020 0.001 0.668
Ba 2i 0.544 0.163 0.496
Ba 2i 0.018 0.315 0.337
Ba 2i 0.987 0.345 0.000
Ba 2i 0.486 0.507 0.841
Au 2i 0.503 0.834 0.163
Au 1a 0.000 0.000 0.000
Au 2i 0.004 0.339 0.662
Au 1h 0.500 0.500 0.500
F 2i 0.860 0.816 0.816
F 2i 0.384 0.980 0.639
F 2i 0.631 0.744 0.056
F 2i 0.131 0.885 0.920
F 2i 0.881 0.094 0.857
F 2i 0.370 0.029 0.925
F 2i 0.233 0.767 0.721
F 2i 0.815 0.939 0.565
F 2i 0.834 0.195 0.528
F 2i 0.371 0.298 0.312
F 2i 0.623 0.072 0.735
F 2i 0.153 0.221 0.590
F 2i 0.888 0.425 0.517
F 2i 0.390 0.355 0.584
F 2i 0.622 0.304 0.752
F 2i 0.117 0.255 0.808
F 2i 0.860 0.458 0.736
F 2i 0.378 0.569 0.623
F 2i 0.642 0.348 0.027
F 2i 0.136 0.528 0.850
F 2i 0.257 0.421 0.077
Ba has 9 or 10 F at 2.51–3.07 Å (uncounted ones from 3.12); Au has 4 F at 1.93–1.94 Å.
By those neighbours, the Ba polyhedra share corners, edges and faces with one another and form sheets; no two Au share an anion. All the bonds between cations and anions together form a three-dimensional network.

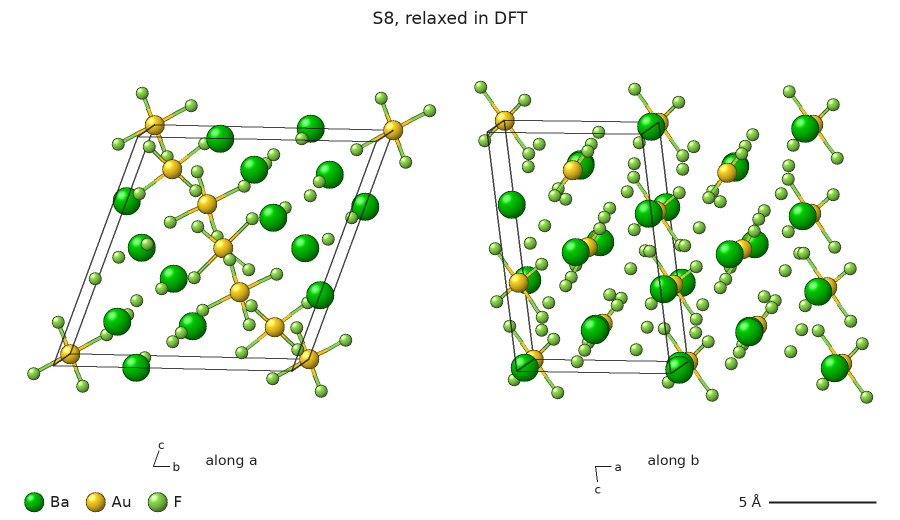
S8, relaxed in DFT, seen along a (left) and along b (right), with its conventional cell outlined. The bonds of Ba are left out.

Volume 16.34 Å³/atom. Energy +8.2 meV/atom above DFT's lowest, where the learned potential had +8.2 above its own lowest of these.
On the final k-mesh, 3×2×2, the largest force is 0.021 eV/Å.
The gap is 2.51 eV, and direct to within 0.005 eV.
The valence top lies at k = (0.000, 0.500, 0.500) in the calculated cell's axes, and is 94% F p and 4% Ba p. Its inverse masses along x, y and z are 0.39, 0.21 and 0.26 per electron mass.
The conduction bottom lies at k = (0.000, 0.000, 0.000) in the calculated cell's axes, and is 56% Au d and 41% F p. Its inverse masses along x, y and z are 0.01, 0.01 and 0.01 per electron mass.
The relaxation and the bands in r²SCAN+rVV10 took 6014 s on 60 CPU cores (Intel(R) Xeon(R) Processor).
In our DFT code, on that code's own k-mesh, r²SCAN without rVV10 gives a gap of 2.56 eV and the hybrid with 38.0% exact exchange 6.54 eV. That share is 1/ε∞, with ε∞ = 2.63 from r²SCAN's linear response for S1, since this one's own ε∞ wasn't calculated. Adding the shift gives 6.50 eV.
The density of states per eV and atom, smeared by 0.1 eV, against the energy in eV from the valence top. An orbital's share counts only what lies in the atoms' spheres. Energies with no states are left out. Columns: total, F p, Ba d, Au d.
-6.8: 0.02 0.01 0.00 0.01
-6.6: 0.27 0.12 0.00 0.11
-6.4: 0.57 0.26 0.00 0.24
-6.2: 0.16 0.07 0.00 0.06
-6.0: 0.33 0.17 0.00 0.07
-5.8: 0.53 0.28 0.00 0.12
-5.6: 0.15 0.08 0.00 0.04
-5.4: 0.31 0.11 0.00 0.13
-5.2: 0.61 0.22 0.00 0.26
-5.0: 0.07 0.03 0.00 0.03
-4.8: 0.03 0.01 0.00 0.01
-4.6: 0.40 0.16 0.00 0.16
-4.4: 0.72 0.30 0.00 0.28
-4.2: 0.53 0.24 0.00 0.18
-4.0: 0.66 0.41 0.00 0.10
-3.8: 0.74 0.51 0.00 0.06
-3.6: 0.62 0.43 0.00 0.05
-3.4: 0.38 0.26 0.00 0.03
-3.2: 0.50 0.36 0.00 0.02
-3.0: 0.64 0.47 0.00 0.02
-2.8: 0.90 0.68 0.00 0.03
-2.6: 0.83 0.63 0.00 0.03
-2.4: 0.74 0.56 0.00 0.03
-2.2: 0.87 0.68 0.00 0.03
-2.0: 0.46 0.36 0.00 0.02
-1.8: 0.50 0.34 0.00 0.03
-1.6: 1.29 0.84 0.01 0.13
-1.4: 1.91 1.22 0.01 0.23
-1.2: 1.72 1.09 0.01 0.24
-1.0: 1.31 0.76 0.01 0.30
-0.8: 1.28 0.71 0.00 0.37
-0.6: 1.50 0.87 0.00 0.39
-0.4: 1.54 1.02 0.01 0.25
-0.2: 1.45 1.12 0.00 0.04
0.0: 0.48 0.39 0.00 0.00
0.2: 0.01 0.01 0.00 0.00
2.4: 0.16 0.06 0.00 0.08
2.6: 0.56 0.22 0.00 0.29
2.8: 0.26 0.10 0.00 0.14
3.0: 0.01 0.00 0.00 0.01
5.6: 0.01 0.00 0.00 0.00
5.8: 0.02 0.00 0.00 0.00
6.0: 0.07 0.01 0.00 0.01
6.2: 0.09 0.01 0.00 0.01
6.4: 0.06 0.01 0.00 0.00
6.6: 0.04 0.01 0.00 0.00
6.8: 0.10 0.02 0.00 0.01
7.0: 0.16 0.03 0.00 0.01
7.2: 0.05 0.01 0.00 0.00
7.4: 0.07 0.01 0.00 0.00
7.6: 0.22 0.04 0.01 0.01
7.8: 0.11 0.02 0.01 0.01
8.0: 0.07 0.01 0.01 0.00
8.2: 0.20 0.02 0.04 0.00
8.4: 0.36 0.03 0.06 0.00
8.6: 0.51 0.05 0.09 0.00
8.8: 0.58 0.05 0.11 0.00
9.0: 0.59 0.05 0.12 0.00
9.2: 0.64 0.05 0.14 0.00
9.4: 0.65 0.05 0.15 0.00
9.6: 0.64 0.05 0.14 0.00
9.8: 0.66 0.05 0.15 0.00
10.0: 0.72 0.06 0.17 0.00
10.2: 0.67 0.05 0.17 0.00
10.4: 0.73 0.06 0.19 0.00
10.6: 0.70 0.05 0.19 0.00
10.8: 0.59 0.05 0.16 0.00

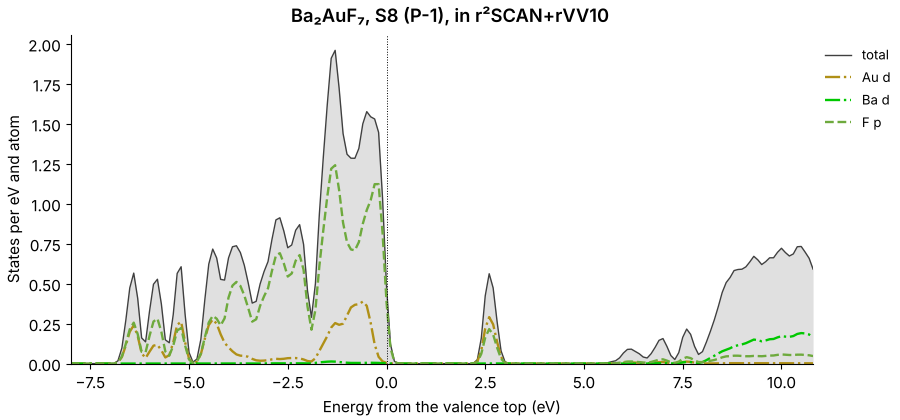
Density of states of S8, smeared by 0.1 eV. The gap on the k-mesh is 2.51 eV. The valence top has most weight on F p, and the conduction bottom on Au d. No bands along a path were calculated for this cell of 60 atoms.

S90, an ordered state, has 60 atoms in the cell that was calculated.
Relaxed:
P1; a 7.783, b 10.881, c 13.021, α 75.2, β 89.0, γ 69.3
Ba 0.001 0.155 0.060
Ba 0.500 0.835 0.801
Ba 0.501 0.166 0.200
Ba 0.999 0.845 0.940
Ba 0.031 0.149 0.711
Ba 0.484 0.852 0.452
Ba 0.536 0.154 0.880
Ba 0.974 0.844 0.615
Ba 0.023 0.156 0.386
Ba 0.463 0.846 0.120
Ba 0.514 0.148 0.546
Ba 0.971 0.851 0.290
Au 0.500 0.500 0.000
Au 0.990 0.506 0.168
Au 0.497 0.499 0.665
Au 0.010 0.494 0.832
Au 0.504 0.501 0.335
Au 0.999 0.501 0.500
F 0.586 0.642 0.013
F 0.269 0.946 0.928
F 0.669 0.367 0.117
F 0.730 0.058 0.071
F 0.896 0.433 0.957
F 0.116 0.314 0.174
F 0.849 0.121 0.241
F 0.413 0.358 0.987
F 0.652 0.886 0.955
F 0.348 0.114 0.047
F 0.153 0.879 0.759
F 0.885 0.685 0.826
F 0.105 0.567 0.043
F 0.330 0.633 0.883
F 0.543 0.661 0.668
F 0.249 0.023 0.567
F 0.644 0.394 0.798
F 0.768 0.997 0.757
F 0.887 0.439 0.627
F 0.137 0.304 0.836
F 0.887 0.123 0.887
F 0.450 0.336 0.663
F 0.633 0.880 0.619
F 0.375 0.102 0.732
F 0.139 0.880 0.444
F 0.869 0.691 0.492
F 0.122 0.557 0.705
F 0.348 0.606 0.533
F 0.557 0.661 0.338
F 0.232 0.997 0.246
F 0.658 0.389 0.464
F 0.749 0.980 0.432
F 0.879 0.443 0.295
F 0.129 0.310 0.509
F 0.860 0.119 0.558
F 0.451 0.342 0.331
F 0.627 0.899 0.267
F 0.364 0.120 0.379
F 0.111 0.878 0.111
F 0.864 0.695 0.164
F 0.111 0.562 0.373
F 0.352 0.611 0.205
Ba has 8 to 10 F at 2.53–3.12 Å (uncounted ones from 3.06); Au has 4 F at 1.93–1.95 Å.
By those neighbours, the Ba polyhedra share corners, edges and faces with one another and form sheets; no two Au share an anion. All the bonds between cations and anions together form a three-dimensional network.
Volume 16.57 Å³/atom. Energy +19.1 meV/atom above DFT's lowest, where the learned potential had +19.1 above its own lowest of these.
On the final k-mesh, 3×3×2, the largest force is 0.026 eV/Å.
The gap is 2.29 eV, and direct to within 0.005 eV.
The valence top lies at k = (0.000, 0.333, 0.000) in the calculated cell's axes, and is 95% F p and 4% Ba p. Its inverse masses along x, y and z are 0.16, 0.07 and 0.62 per electron mass.
The conduction bottom lies at k = (0.000, 0.000, 0.000) in the calculated cell's axes, and is 55% Au d and 42% F p. Its inverse masses along x, y and z are 0.00, 0.01 and 0.00 per electron mass.
The relaxation and the bands in r²SCAN+rVV10 took 94.58 CPU core-hours.
In our DFT code, on that code's own k-mesh, r²SCAN without rVV10 gives a gap of 2.33 eV and the hybrid with 38.0% exact exchange 6.25 eV. That share is 1/ε∞, with ε∞ = 2.63 from r²SCAN's linear response for S1, since this one's own ε∞ wasn't calculated. Adding the shift gives 6.21 eV.

S96, an ordered state, has 20 atoms in the cell that was calculated.
Relaxed:
C2; a 19.315, b 5.265, c 6.475, α 90.0, β 90.3, γ 90.0
Ba 4c 0.078 0.064 0.256
Ba 4c 0.078 0.565 0.747
Au 4c 0.250 0.546 0.250
F 4c 0.445 0.575 0.355
F 4c 0.445 0.075 0.643
F 4c 0.318 0.366 0.415
F 2a 0.000 0.815 0.000
F 4c 0.180 0.222 0.911
F 4c 0.179 0.721 0.088
F 2a 0.000 0.315 0.000
F 4c 0.317 0.865 0.586
Ba has 8 or 9 F at 2.56–3.06 Å (uncounted ones from 3.10); Au has 4 F at 1.93–1.95 Å.
By those neighbours, the Ba polyhedra share corners, edges and faces with one another and form sheets; no two Au share an anion. All the bonds between cations and anions together form a three-dimensional network.
Volume 16.46 Å³/atom. Energy +24.3 meV/atom above DFT's lowest, where the learned potential had +20.1 above its own lowest of these.
On the final k-mesh, 5×4×3, the largest force is 0.019 eV/Å.
The gap is 2.15 eV, and the smallest direct one 2.15 eV.
The valence top lies at M_2, and is 98% F p. Its inverse masses along x, y and z are 0.01, 0.77 and 0.03 per electron mass.
The conduction bottom lies at Γ, and is 56% Au d and 41% F p. Its inverse masses along x, y and z are 0.04, 0.01 and 0.03 per electron mass.
The relaxation and the bands in r²SCAN+rVV10 took 17.82 CPU core-hours.
In our DFT code, on that code's own k-mesh, r²SCAN without rVV10 gives a gap of 2.20 eV and the hybrid with 38.0% exact exchange 6.20 eV. That share is 1/ε∞, with ε∞ = 2.63 from r²SCAN's linear response for S1, since this one's own ε∞ wasn't calculated. Adding the shift gives 6.15 eV.
The r²SCAN and hybrid runs together took 1.47 CPU core-hours.
